# The electronic structure of Sr4Cu8Si5Se3O24, state by state

The nominal charges in Sr4Cu8Si5Se3O24 are Sr +2, Cu +1, Si +4, Se +4 and O -2. A search with a learned interatomic potential found its low states, of which a few were chosen to stand for the rest. The states were relaxed in DFT (VASP 6.6.1, r²SCAN+rVV10, PAW, a cutoff of 600 eV, no spin-orbit coupling and no U), keeping their symmetry. They were picked by the potential's energies, as the lowest states of the close polymorphs and of some unlike ones, with samples of the orderings, so some low states are left out. The relaxations used a coarser k-mesh than the final energies and bands. A structure is given by its space group, its conventional cell in Å and degrees, and one atom of each site, with its Wyckoff position and fractional coordinates. Wave vectors and meshes refer to the primitive cell that was calculated, which isn't always the one printed. An atom's neighbours are those within 1.2 times the distance of its nearest, with each distance scaled by the two atoms' covalent radii, and any within the sum of those radii.

F1-1, one ordering of polymorph F1, has 44 atoms in the cell that was calculated.
Its relaxation, from the learned potential's structure, with the volume in Å³/atom, the pressure in GPa, the largest force in eV/Å and the energy in meV/atom above the last step's:
15.218 +0.27 1.040 +3.80
14.915 +0.77 1.032 +2.84
14.837 +0.04 0.204 +0.35
14.948 -0.29 0.220 +0.56
14.950 -0.15 0.084 +0.10
14.897 -0.10 0.108 +0.04
14.898 -0.10 0.034 0.00
Relaxed:
P1; a 7.509, b 7.620, c 12.263, α 72.9, β 82.5, γ 78.7
Sr 0.897 0.614 0.097
Sr 0.002 0.332 0.413
Sr 0.924 0.805 0.508
Sr 0.112 0.148 0.977
Si 0.881 0.367 0.702
Si 0.658 0.147 0.639
Si 0.597 0.850 0.858
Si 0.958 0.642 0.816
Si 0.561 0.040 0.044
Cu 0.265 0.240 0.665
Cu 0.073 0.986 0.723
Cu 0.619 0.413 0.953
Cu 0.294 0.590 0.908
Cu 0.350 0.126 0.245
Cu 0.619 0.833 0.282
Cu 0.394 0.507 0.508
Cu 0.488 0.446 0.270
Se 0.818 0.176 0.233
Se 0.395 0.903 0.499
Se 0.157 0.744 0.243
O 0.510 0.663 0.900
O 0.498 0.997 0.928
O 0.477 0.259 0.571
O 0.832 0.105 0.556
O 0.593 0.952 0.722
O 0.702 0.266 0.722
O 0.964 0.065 0.334
O 0.736 0.382 0.279
O 0.057 0.761 0.702
O 0.082 0.506 0.916
O 0.966 0.276 0.129
O 0.814 0.778 0.885
O 0.606 0.842 0.435
O 0.308 0.105 0.402
O 0.721 0.166 0.003
O 0.635 0.838 0.129
O 0.279 0.750 0.467
O 0.369 0.142 0.092
O 0.055 0.209 0.762
O 0.835 0.516 0.779
O 0.100 0.828 0.105
O 0.244 0.510 0.249
O 0.936 0.467 0.572
O 0.953 0.692 0.313
Sr has 5 to 7 O at 2.40–2.76 Å; Si has 4 O at 1.58–1.68 Å; Cu has 2 O at 1.80–1.88 Å; Se has 3 O at 1.68–1.79 Å.
By those neighbours, the Sr polyhedra share corners and edges with one another and form chains; the Si polyhedra share corners with one another and form chains; the Cu polyhedra share corners with one another and form isolated groups; no two Se share an anion. All the bonds between cations and anions together form a three-dimensional network.

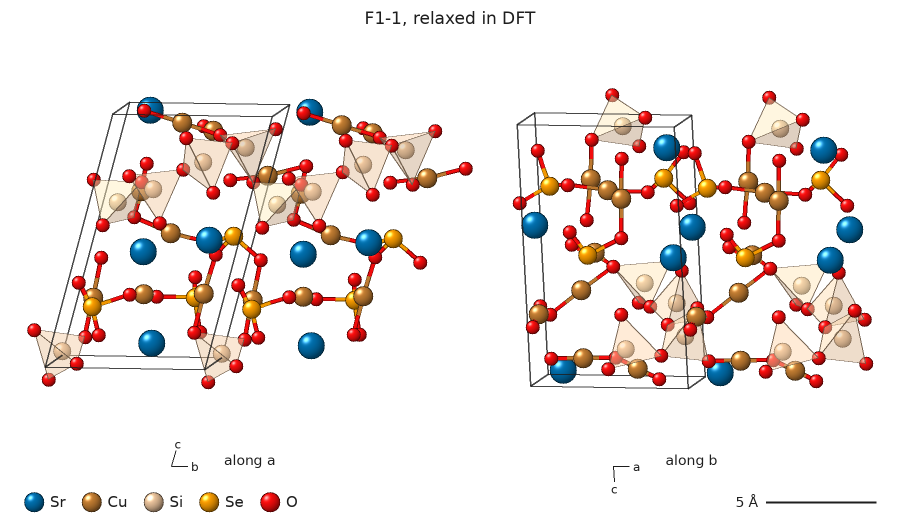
F1-1, relaxed in DFT, seen along a (left) and along b (right), with its conventional cell outlined. Polyhedra are drawn round Si, and the bonds of Sr are left out.

Volume 14.90 Å³/atom. Energy +10.6 meV/atom above DFT's lowest, where the learned potential had 0.0 above its own lowest of these.
On the final k-mesh, 3×3×2, the largest force is 0.037 eV/Å.
The gap is 2.32 eV, and the smallest direct one 2.40 eV.
The valence top lies at k = (0.333, 0.333, 0.500) in the calculated cell's axes, and is 80% Cu d, 11% O p and 6% Cu s. Its inverse masses along x, y and z are 0.15, 0.28 and 0.02 per electron mass.
The conduction bottom lies at k = (0.000, 0.000, 0.000) in the calculated cell's axes, and is 44% Cu d, 16% O p, 14% O s, 8% Cu s and 6% Se p. Its inverse masses along x, y and z are 0.53, 0.64 and 0.35 per electron mass.
The relaxation and the bands in r²SCAN+rVV10 took 1649 s on 16 CPU cores (AMD EPYC).
In our DFT code, on that code's own k-mesh, r²SCAN without rVV10 gives a gap of 2.34 eV and the hybrid with 26.4% exact exchange 4.63 eV. That share is 1/ε∞, with ε∞ = 3.79 from r²SCAN's linear response for S11, since this one's own ε∞ wasn't calculated. Adding the shift gives 4.61 eV.
The density of states per eV and atom, smeared by 0.1 eV, against the energy in eV from the valence top. An orbital's share counts only what lies in the atoms' spheres. Energies with no states are left out. Columns: total, O p, Cu d, Se p, Sr d.
-8.0: 0.30 0.15 0.01 0.04 0.00
-7.8: 0.47 0.25 0.02 0.04 0.00
-7.6: 0.26 0.13 0.01 0.03 0.00
-7.4: 0.31 0.16 0.02 0.02 0.00
-7.2: 0.46 0.22 0.01 0.06 0.00
-7.0: 0.71 0.34 0.02 0.10 0.01
-6.8: 0.62 0.30 0.02 0.08 0.00
-6.6: 0.43 0.22 0.02 0.03 0.00
-6.4: 0.27 0.15 0.02 0.00 0.00
-6.2: 0.37 0.21 0.02 0.00 0.00
-6.0: 0.32 0.18 0.02 0.00 0.00
-5.8: 0.36 0.21 0.02 0.00 0.00
-5.6: 0.44 0.26 0.02 0.00 0.00
-5.4: 0.48 0.28 0.03 0.00 0.00
-5.2: 0.58 0.34 0.04 0.00 0.00
-5.0: 0.67 0.40 0.04 0.01 0.00
-4.8: 0.64 0.40 0.04 0.00 0.00
-4.6: 0.69 0.43 0.04 0.00 0.01
-4.4: 0.72 0.45 0.04 0.00 0.01
-4.2: 0.72 0.46 0.04 0.00 0.01
-4.0: 0.77 0.49 0.05 0.00 0.01
-3.8: 0.81 0.52 0.06 0.01 0.01
-3.6: 0.73 0.46 0.05 0.01 0.01
-3.4: 0.50 0.31 0.03 0.01 0.01
-3.2: 0.53 0.33 0.04 0.01 0.01
-3.0: 0.75 0.46 0.07 0.01 0.01
-2.8: 0.67 0.41 0.06 0.01 0.01
-2.6: 0.44 0.24 0.07 0.01 0.00
-2.4: 0.30 0.10 0.14 0.00 0.00
-2.2: 0.21 0.01 0.18 0.00 0.00
-2.0: 0.53 0.02 0.44 0.00 0.00
-1.8: 0.95 0.04 0.80 0.00 0.00
-1.6: 1.19 0.05 1.02 0.00 0.00
-1.4: 1.27 0.07 1.07 0.01 0.00
-1.2: 1.22 0.09 0.99 0.01 0.00
-1.0: 1.32 0.11 1.08 0.00 0.00
-0.8: 0.89 0.09 0.71 0.00 0.00
-0.6: 0.57 0.06 0.44 0.00 0.00
-0.4: 0.31 0.04 0.23 0.00 0.00
-0.2: 0.24 0.03 0.17 0.00 0.00
0.0: 0.17 0.02 0.12 0.00 0.00
0.2: 0.01 0.00 0.01 0.00 0.00
2.2: 0.02 0.00 0.00 0.00 0.00
2.4: 0.18 0.03 0.03 0.02 0.00
2.6: 0.23 0.04 0.03 0.03 0.00
2.8: 0.31 0.05 0.04 0.03 0.01
3.0: 0.34 0.06 0.03 0.04 0.01
3.2: 0.25 0.04 0.02 0.02 0.01
3.4: 0.32 0.05 0.03 0.03 0.01
3.6: 0.30 0.05 0.02 0.03 0.01
3.8: 0.22 0.04 0.02 0.02 0.01
4.0: 0.25 0.04 0.02 0.02 0.01
4.2: 0.24 0.04 0.02 0.02 0.01
4.4: 0.28 0.04 0.02 0.03 0.01
4.6: 0.26 0.04 0.01 0.02 0.02
4.8: 0.32 0.04 0.01 0.02 0.03
5.0: 0.32 0.04 0.01 0.02 0.03
5.2: 0.32 0.04 0.01 0.02 0.04
5.4: 0.30 0.04 0.01 0.01 0.05
5.6: 0.34 0.04 0.01 0.01 0.06
5.8: 0.33 0.04 0.01 0.01 0.06
6.0: 0.40 0.04 0.01 0.01 0.09
6.2: 0.41 0.04 0.01 0.01 0.09
6.4: 0.40 0.04 0.01 0.01 0.09
6.6: 0.44 0.05 0.01 0.01 0.11
6.8: 0.46 0.05 0.01 0.01 0.11
7.0: 0.50 0.05 0.01 0.01 0.13
7.2: 0.47 0.05 0.01 0.01 0.13
7.4: 0.46 0.04 0.01 0.01 0.13
7.6: 0.53 0.06 0.01 0.01 0.15
7.8: 0.53 0.06 0.01 0.01 0.14
8.0: 0.47 0.05 0.01 0.01 0.12

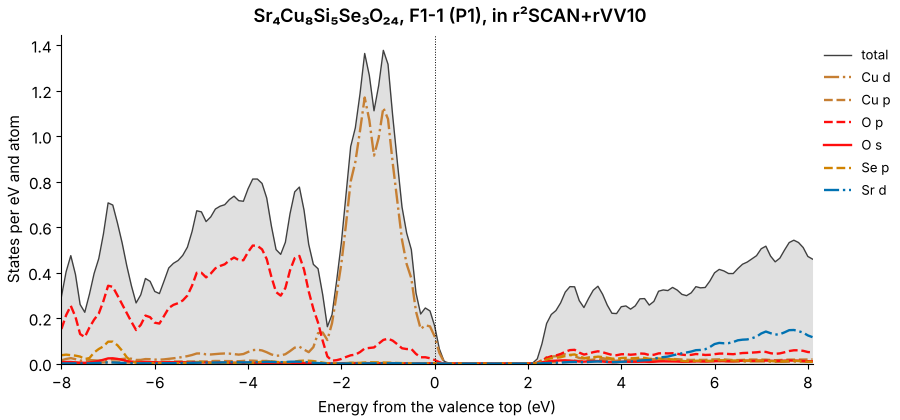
Density of states of F1-1, smeared by 0.1 eV. The gap on the k-mesh is 2.32 eV. The valence top has most weight on Cu d, and the conduction bottom on Cu d. No bands along a path were calculated for this cell of 44 atoms.

F1-SQS, a special quasirandom structure of polymorph F1, has 44 atoms in the cell that was calculated.
Relaxed:
P1; a 7.309, b 7.824, c 12.056, α 73.9, β 85.0, γ 78.2
Sr 0.878 0.606 0.101
Sr 0.031 0.362 0.420
Sr 0.891 0.829 0.517
Sr 0.086 0.144 0.973
Si 0.889 0.381 0.699
Si 0.679 0.163 0.626
Si 0.977 0.644 0.822
Si 0.839 0.208 0.242
Si 0.564 0.033 0.030
Cu 0.285 0.242 0.657
Cu 0.079 0.993 0.721
Cu 0.637 0.385 0.981
Cu 0.316 0.571 0.969
Cu 0.341 0.119 0.227
Cu 0.628 0.850 0.281
Cu 0.387 0.517 0.504
Cu 0.507 0.453 0.277
Se 0.570 0.804 0.852
Se 0.362 0.908 0.492
Se 0.147 0.747 0.236
O 0.547 0.622 0.989
O 0.485 0.982 0.913
O 0.487 0.274 0.555
O 0.863 0.139 0.545
O 0.636 0.963 0.692
O 0.709 0.284 0.714
O 0.846 0.012 0.315
O 0.759 0.380 0.292
O 0.070 0.764 0.711
O 0.100 0.521 0.930
O 0.964 0.268 0.131
O 0.810 0.778 0.884
O 0.578 0.833 0.441
O 0.272 0.094 0.383
O 0.729 0.148 0.984
O 0.633 0.847 0.126
O 0.246 0.749 0.470
O 0.371 0.150 0.068
O 0.072 0.218 0.751
O 0.855 0.510 0.789
O 0.103 0.818 0.092
O 0.260 0.520 0.248
O 0.931 0.498 0.573
O 0.945 0.676 0.295
Sr has 5 to 8 O at 2.37–2.83 Å (uncounted ones from 2.87); Si has 3 or 4 O at 1.54–1.75 Å; Cu has 2 O at 1.81–1.90 Å; Se has 3 or 4 O at 1.70–2.06 Å; Cu–Cu contacts of 2.49 Å.
By those neighbours, the Sr polyhedra share corners and edges with one another and form chains; the Si polyhedra share corners with one another and form isolated groups; the Cu polyhedra share corners with one another and form isolated groups; no two Se share an anion. All the bonds between cations and anions together form a three-dimensional network.
Volume 14.73 Å³/atom. Energy +98.8 meV/atom above DFT's lowest, where the learned potential had +97.3 above its own lowest of these.
On the final k-mesh, 3×3×2, the largest force is 0.032 eV/Å.
The gap is 1.70 eV, and the smallest direct one 1.73 eV.
The valence top lies at k = (0.333, 0.333, 0.500) in the calculated cell's axes, and is 80% Cu d, 11% O p and 4% Cu s. Its inverse masses along x, y and z are 0.03, 0.09 and 0.01 per electron mass.
The conduction bottom lies at k = (0.333, 0.000, 0.500) in the calculated cell's axes, and is 30% Se p, 29% O p, 17% Cu d, 6% Se d and 6% O s. Its inverse masses along x, y and z are 0.14, 0.36 and 0.01 per electron mass.
The relaxation and the bands in r²SCAN+rVV10 took 4284 s on 16 CPU cores (AMD EPYC).
In our DFT code, on that code's own k-mesh, r²SCAN without rVV10 gives a gap of 1.70 eV and the hybrid with 26.4% exact exchange 3.85 eV. That share is 1/ε∞, with ε∞ = 3.79 from r²SCAN's linear response for S11, since this one's own ε∞ wasn't calculated. Adding the shift gives 3.84 eV.

F2-1, one ordering of polymorph F2, has 44 atoms in the cell that was calculated.
Its relaxation, from the learned potential's structure, with the volume in Å³/atom, the pressure in GPa, the largest force in eV/Å and the energy in meV/atom above the last step's:
14.370 +0.33 1.063 +4.49
14.084 +1.11 1.078 +3.35
14.047 +0.03 0.245 +0.76
14.006 -0.06 0.190 +0.59
14.016 0.00 0.078 +0.21
14.008 -0.11 0.229 +0.27
13.992 -0.10 0.144 0.00
13.946 -0.07 0.257 +0.01
13.963 -0.09 0.085 -0.14
13.869 -0.04 0.345 +0.02
13.914 +0.04 0.091 -0.23
13.825 +0.03 0.183 -0.11
13.889 -0.02 0.071 -0.29
13.857 -0.01 0.116 -0.29
13.863 -0.03 0.046 -0.35
13.854 +0.09 0.129 -0.33
13.866 +0.01 0.063 -0.36
13.853 -0.16 0.058 -0.37
13.728 +0.06 0.460 0.00
The relaxation didn't finish. Its last structure:
P1; a 7.063, b 8.242, c 11.527, α 75.4, β 86.5, γ 69.9
Sr 0.049 0.336 0.097
Sr 0.879 0.252 0.464
Sr 0.602 0.678 0.830
Sr 0.039 0.839 0.059
Si 0.142 0.955 0.750
Si 0.399 0.161 0.627
Si 0.457 0.272 0.855
Si 0.078 0.606 0.836
Si 0.482 0.926 0.061
Cu 0.822 0.875 0.602
Cu 0.039 0.482 0.623
Cu 0.853 0.229 0.860
Cu 0.906 0.780 0.391
Cu 0.641 0.701 0.290
Cu 0.293 0.934 0.292
Cu 0.527 0.943 0.461
Cu 0.552 0.555 0.135
Se 0.219 0.430 0.327
Se 0.419 0.616 0.532
Se 0.701 0.150 0.220
O 0.600 0.377 0.878
O 0.509 0.074 0.942
O 0.585 0.103 0.538
O 0.188 0.293 0.560
O 0.470 0.255 0.717
O 0.363 0.978 0.708
O 0.975 0.552 0.365
O 0.168 0.246 0.317
O 0.939 0.641 0.718
O 0.931 0.643 0.945
O 0.213 0.528 0.176
O 0.225 0.395 0.880
O 0.317 0.844 0.457
O 0.574 0.540 0.422
O 0.443 0.765 0.018
O 0.279 0.024 0.127
O 0.582 0.625 0.626
O 0.686 0.852 0.146
O 0.077 0.038 0.865
O 0.218 0.733 0.806
O 0.851 0.133 0.102
O 0.716 0.350 0.238
O 0.981 0.017 0.644
O 0.869 0.023 0.341
Sr has 7 or 8 O at 2.40–2.89 Å; Si has 4 O at 1.58–1.68 Å; Cu has 2 or 3 O at 1.80–2.05 Å; Se has 3 O at 1.66–1.77 Å.
By those neighbours, the Sr polyhedra share corners and edges with one another and form sheets; the Si polyhedra share corners with one another and form chains; the Cu polyhedra share corners with one another and form isolated groups; no two Se share an anion. All the bonds between cations and anions together form a three-dimensional network.

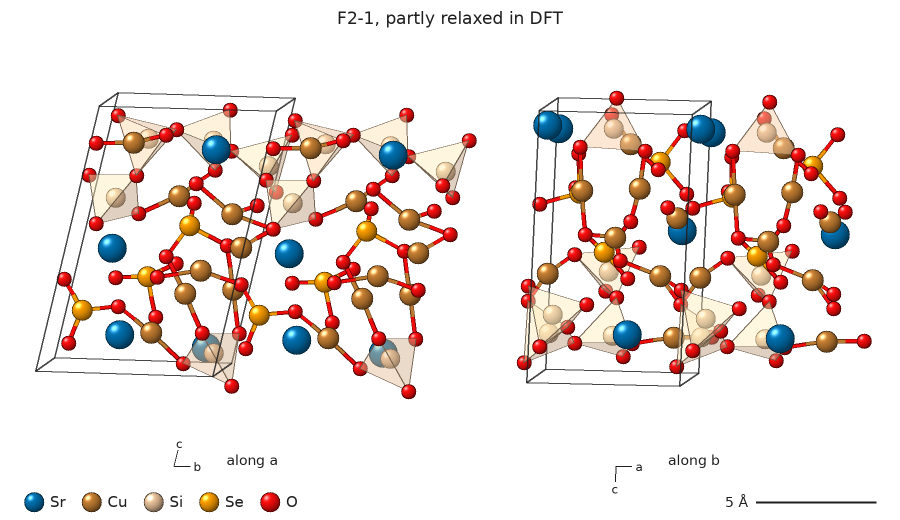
F2-1, partly relaxed in DFT, seen along a (left) and along b (right), with its conventional cell outlined. Polyhedra are drawn round Si, and the bonds of Sr are left out.

Volume 13.85 Å³/atom. Energy +2.5 meV/atom above DFT's lowest, where the learned potential had +1.1 above its own lowest of these.
On the final k-mesh, 4×3×2, the largest force is 0.061 eV/Å.
The gap is 1.70 eV, and direct to within 0.005 eV.
The valence top lies at k = (0.000, 0.333, 0.000) in the calculated cell's axes, and is 81% Cu d and 14% O p. Its inverse masses along x, y and z are 0.06, 0.09 and 0.04 per electron mass.
The conduction bottom lies at k = (0.000, 0.333, 0.500) in the calculated cell's axes, and is 37% Cu d, 24% O p, 13% Cu s, 10% Cu p and 6% Se p. Its inverse masses along x, y and z are 0.24, 0.15 and 0.12 per electron mass.
The relaxation and the bands in r²SCAN+rVV10 took 7438 s on 16 CPU cores (Intel(R) Xeon(R) Processor).
In our DFT code, on that code's own k-mesh, r²SCAN without rVV10 gives a gap of 1.70 eV and the hybrid with 26.4% exact exchange 3.97 eV. That share is 1/ε∞, with ε∞ = 3.79 from r²SCAN's linear response for S11, since this one's own ε∞ wasn't calculated. Adding the shift gives 3.97 eV.
The density of states per eV and atom, smeared by 0.1 eV, against the energy in eV from the valence top. An orbital's share counts only what lies in the atoms' spheres. Energies with no states are left out. Columns: total, O p, Cu d, Se p, Sr d.
-8.0: 0.34 0.17 0.01 0.04 0.00
-7.8: 0.37 0.19 0.01 0.04 0.00
-7.6: 0.31 0.15 0.01 0.05 0.00
-7.4: 0.37 0.18 0.01 0.04 0.00
-7.2: 0.60 0.29 0.02 0.08 0.00
-7.0: 0.56 0.28 0.02 0.06 0.00
-6.8: 0.44 0.22 0.02 0.04 0.00
-6.6: 0.38 0.20 0.01 0.02 0.00
-6.4: 0.40 0.22 0.02 0.01 0.00
-6.2: 0.44 0.25 0.02 0.01 0.00
-6.0: 0.36 0.20 0.02 0.00 0.00
-5.8: 0.36 0.20 0.02 0.00 0.00
-5.6: 0.44 0.25 0.02 0.00 0.00
-5.4: 0.50 0.29 0.03 0.00 0.00
-5.2: 0.61 0.36 0.04 0.00 0.00
-5.0: 0.69 0.41 0.05 0.01 0.00
-4.8: 0.82 0.49 0.06 0.01 0.01
-4.6: 0.80 0.49 0.06 0.00 0.01
-4.4: 0.70 0.44 0.05 0.00 0.01
-4.2: 0.56 0.35 0.04 0.00 0.00
-4.0: 0.70 0.43 0.06 0.01 0.01
-3.8: 0.78 0.48 0.07 0.01 0.01
-3.6: 0.78 0.49 0.06 0.01 0.01
-3.4: 0.82 0.51 0.07 0.01 0.01
-3.2: 0.79 0.50 0.07 0.01 0.01
-3.0: 0.68 0.41 0.08 0.01 0.01
-2.8: 0.52 0.25 0.12 0.01 0.00
-2.6: 0.25 0.08 0.09 0.01 0.00
-2.4: 0.20 0.02 0.15 0.00 0.00
-2.2: 0.38 0.03 0.30 0.00 0.00
-2.0: 0.34 0.02 0.27 0.00 0.00
-1.8: 0.55 0.04 0.45 0.01 0.00
-1.6: 0.73 0.04 0.61 0.00 0.00
-1.4: 1.55 0.07 1.35 0.01 0.00
-1.2: 1.45 0.09 1.24 0.00 0.00
-1.0: 1.21 0.11 0.98 0.00 0.00
-0.8: 1.10 0.12 0.86 0.00 0.00
-0.6: 0.63 0.07 0.48 0.00 0.00
-0.4: 0.25 0.03 0.18 0.00 0.00
-0.2: 0.14 0.02 0.10 0.00 0.00
0.0: 0.30 0.04 0.22 0.00 0.00
0.2: 0.02 0.00 0.02 0.00 0.00
1.6: 0.06 0.01 0.02 0.00 0.00
1.8: 0.16 0.03 0.04 0.01 0.00
2.0: 0.01 0.00 0.00 0.00 0.00
2.2: 0.03 0.00 0.00 0.00 0.00
2.4: 0.15 0.03 0.01 0.02 0.00
2.6: 0.23 0.04 0.02 0.03 0.00
2.8: 0.28 0.05 0.03 0.04 0.01
3.0: 0.23 0.04 0.02 0.03 0.00
3.2: 0.19 0.03 0.02 0.02 0.00
3.4: 0.19 0.03 0.02 0.02 0.00
3.6: 0.25 0.04 0.02 0.03 0.01
3.8: 0.23 0.03 0.02 0.02 0.01
4.0: 0.31 0.05 0.02 0.03 0.02
4.2: 0.36 0.06 0.02 0.04 0.02
4.4: 0.27 0.04 0.01 0.02 0.02
4.6: 0.24 0.04 0.01 0.02 0.02
4.8: 0.24 0.04 0.01 0.02 0.02
5.0: 0.24 0.04 0.01 0.02 0.02
5.2: 0.27 0.04 0.01 0.02 0.04
5.4: 0.24 0.03 0.01 0.01 0.04
5.6: 0.30 0.04 0.01 0.02 0.05
5.8: 0.35 0.05 0.01 0.02 0.06
6.0: 0.38 0.05 0.01 0.02 0.07
6.2: 0.38 0.04 0.01 0.01 0.09
6.4: 0.43 0.05 0.01 0.01 0.10
6.6: 0.42 0.05 0.01 0.01 0.10
6.8: 0.49 0.05 0.01 0.01 0.13
7.0: 0.49 0.05 0.01 0.01 0.15
7.2: 0.45 0.04 0.01 0.01 0.14
7.4: 0.46 0.05 0.01 0.01 0.14
7.6: 0.46 0.05 0.01 0.01 0.13
7.8: 0.50 0.06 0.01 0.01 0.15
8.0: 0.52 0.06 0.01 0.01 0.16
8.2: 0.47 0.05 0.01 0.01 0.13

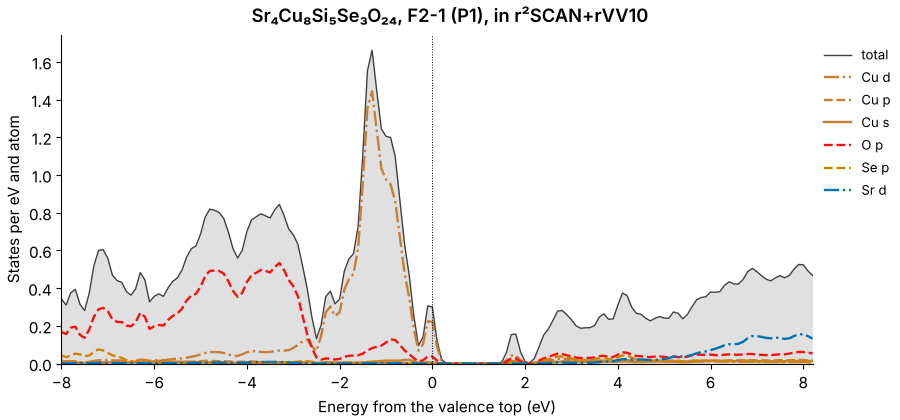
Density of states of F2-1, smeared by 0.1 eV. The gap on the k-mesh is 1.70 eV. The valence top has most weight on Cu d, and the conduction bottom on Cu d. No bands along a path were calculated for this cell of 44 atoms.

F3-1, one ordering of polymorph F3, has 44 atoms in the cell that was calculated.
Its relaxation, from the learned potential's structure, with the volume in Å³/atom, the pressure in GPa, the largest force in eV/Å and the energy in meV/atom above the last step's:
14.957 +0.33 1.076 +3.79
14.659 +1.06 1.058 +3.31
14.669 +0.21 0.218 +0.45
14.703 -0.11 0.227 +0.52
14.699 -0.07 0.120 +0.23
14.694 -0.25 0.167 +0.18
14.661 -0.13 0.059 +0.06
14.611 +0.03 0.069 +0.05
14.600 +0.03 0.088 +0.02
14.624 +0.03 0.041 -0.01
14.682 -0.13 0.081 +0.01
14.650 -0.24 0.018 -0.02
14.624 -0.16 0.037 -0.02
14.565 +0.14 0.063 0.00
The relaxation didn't finish. Its last structure:
P1; a 7.546, b 7.868, c 11.768, α 71.0, β 80.9, γ 78.7
Sr 0.870 0.617 0.112
Sr 0.060 0.334 0.409
Sr 0.960 0.804 0.496
Sr 0.990 0.163 0.025
Si 0.912 0.341 0.704
Si 0.687 0.141 0.621
Si 0.582 0.825 0.843
Si 0.946 0.611 0.833
Si 0.521 0.028 0.028
Cu 0.288 0.203 0.676
Cu 0.077 0.952 0.743
Cu 0.575 0.410 0.907
Cu 0.274 0.578 0.917
Cu 0.323 0.088 0.245
Cu 0.620 0.853 0.281
Cu 0.415 0.489 0.524
Cu 0.450 0.403 0.127
Se 0.738 0.241 0.291
Se 0.414 0.882 0.512
Se 0.207 0.714 0.201
O 0.483 0.663 0.841
O 0.471 0.951 0.922
O 0.493 0.244 0.566
O 0.854 0.110 0.525
O 0.636 0.941 0.705
O 0.732 0.255 0.705
O 0.956 0.136 0.269
O 0.770 0.432 0.318
O 0.046 0.741 0.716
O 0.056 0.491 0.948
O 0.707 0.340 0.136
O 0.778 0.729 0.898
O 0.628 0.846 0.439
O 0.307 0.069 0.409
O 0.665 0.167 0.970
O 0.620 0.850 0.127
O 0.312 0.727 0.481
O 0.323 0.110 0.084
O 0.068 0.173 0.773
O 0.854 0.465 0.797
O 0.088 0.834 0.082
O 0.217 0.494 0.189
O 0.982 0.462 0.575
O 0.039 0.688 0.316
Sr has 6 or 7 O at 2.38–2.92 Å; Si has 4 O at 1.58–1.67 Å; Cu has 2 O at 1.82–1.92 Å; Se has 3 O at 1.69–1.77 Å; Cu–Cu contacts of 2.40 Å.
By those neighbours, the Sr polyhedra share corners and edges with one another and form chains; the Si polyhedra share corners with one another and form chains; the Cu polyhedra share corners with one another and form isolated groups; no two Se share an anion. All the bonds between cations and anions together form a three-dimensional network.

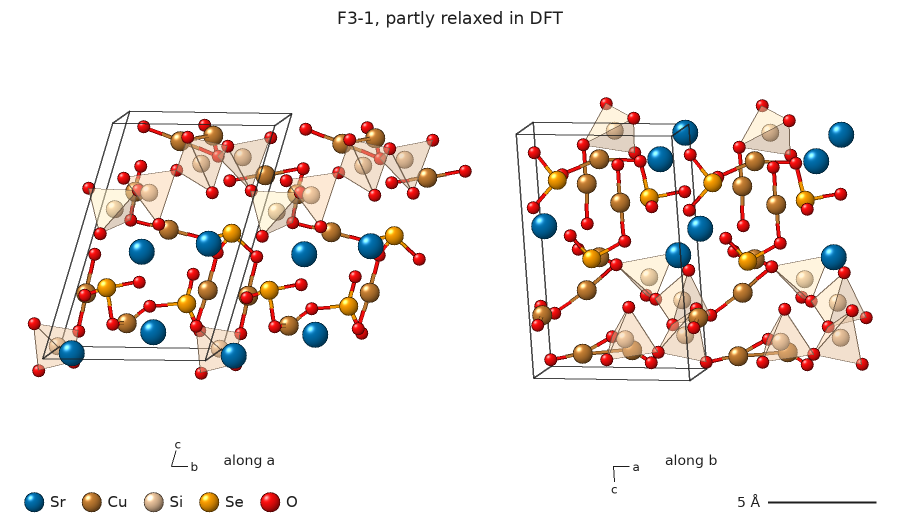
F3-1, partly relaxed in DFT, seen along a (left) and along b (right), with its conventional cell outlined. Polyhedra are drawn round Si, and the bonds of Sr are left out.

Volume 14.65 Å³/atom. Energy +7.4 meV/atom above DFT's lowest, where the learned potential had +1.4 above its own lowest of these.
On the final k-mesh, 3×3×2, the largest force is 0.025 eV/Å.
The gap is 2.29 eV, and the smallest direct one 2.31 eV.
The valence top lies at k = (0.000, 0.000, 0.000) in the calculated cell's axes, and is 80% Cu d, 13% O p and 4% Cu s. Its inverse masses along x, y and z are 0.09, 0.03 and 0.03 per electron mass.
The conduction bottom lies at k = (0.333, 0.000, 0.000) in the calculated cell's axes, and is 25% O p, 21% Se p, 19% Cu d, 9% O s and 7% Cu s. Its inverse masses along x, y and z are 0.18, 0.27 and 0.12 per electron mass.
The relaxation and the bands in r²SCAN+rVV10 took 6507 s on 16 CPU cores (Intel(R) Xeon(R) Processor).
In our DFT code, on that code's own k-mesh, r²SCAN without rVV10 gives a gap of 2.32 eV and the hybrid with 26.4% exact exchange 4.57 eV. That share is 1/ε∞, with ε∞ = 3.79 from r²SCAN's linear response for S11, since this one's own ε∞ wasn't calculated. Adding the shift gives 4.55 eV.
The density of states per eV and atom, smeared by 0.1 eV, against the energy in eV from the valence top. An orbital's share counts only what lies in the atoms' spheres. Energies with no states are left out. Columns: total, O p, Cu d, Se p, Sr d.
-8.0: 0.27 0.14 0.01 0.03 0.00
-7.8: 0.23 0.12 0.01 0.01 0.00
-7.6: 0.30 0.15 0.02 0.03 0.00
-7.4: 0.46 0.22 0.02 0.06 0.00
-7.2: 0.45 0.23 0.02 0.04 0.00
-7.0: 0.60 0.30 0.01 0.08 0.00
-6.8: 0.55 0.26 0.01 0.08 0.00
-6.6: 0.49 0.24 0.02 0.05 0.00
-6.4: 0.34 0.19 0.02 0.01 0.00
-6.2: 0.42 0.23 0.03 0.00 0.00
-6.0: 0.32 0.18 0.02 0.00 0.00
-5.8: 0.43 0.25 0.02 0.00 0.00
-5.6: 0.46 0.27 0.03 0.00 0.00
-5.4: 0.47 0.28 0.03 0.00 0.00
-5.2: 0.58 0.34 0.04 0.00 0.00
-5.0: 0.61 0.37 0.04 0.00 0.00
-4.8: 0.64 0.39 0.04 0.00 0.00
-4.6: 0.69 0.43 0.05 0.00 0.01
-4.4: 0.76 0.47 0.05 0.00 0.01
-4.2: 0.68 0.43 0.04 0.00 0.01
-4.0: 0.84 0.53 0.06 0.00 0.01
-3.8: 0.76 0.48 0.05 0.01 0.01
-3.6: 0.71 0.45 0.05 0.01 0.01
-3.4: 0.50 0.31 0.04 0.00 0.01
-3.2: 0.58 0.35 0.06 0.00 0.01
-3.0: 0.60 0.38 0.05 0.01 0.01
-2.8: 0.70 0.45 0.04 0.01 0.01
-2.6: 0.30 0.17 0.04 0.01 0.00
-2.4: 0.48 0.17 0.19 0.01 0.00
-2.2: 0.40 0.04 0.28 0.00 0.00
-2.0: 0.55 0.03 0.45 0.00 0.00
-1.8: 0.88 0.03 0.77 0.00 0.00
-1.6: 1.11 0.04 0.98 0.00 0.00
-1.4: 1.56 0.09 1.30 0.01 0.00
-1.2: 1.26 0.10 1.02 0.00 0.00
-1.0: 1.22 0.12 0.99 0.00 0.00
-0.8: 0.63 0.06 0.51 0.00 0.00
-0.6: 0.59 0.06 0.45 0.00 0.00
-0.4: 0.30 0.03 0.23 0.00 0.00
-0.2: 0.18 0.02 0.13 0.00 0.00
0.0: 0.18 0.02 0.13 0.00 0.00
0.2: 0.02 0.00 0.01 0.00 0.00
2.2: 0.07 0.01 0.01 0.01 0.00
2.4: 0.21 0.03 0.03 0.02 0.00
2.6: 0.25 0.04 0.04 0.03 0.00
2.8: 0.25 0.04 0.03 0.03 0.00
3.0: 0.31 0.06 0.03 0.04 0.01
3.2: 0.28 0.05 0.03 0.03 0.01
3.4: 0.28 0.05 0.03 0.03 0.01
3.6: 0.30 0.05 0.02 0.03 0.01
3.8: 0.21 0.03 0.01 0.02 0.01
4.0: 0.27 0.04 0.02 0.02 0.01
4.2: 0.17 0.03 0.01 0.02 0.01
4.4: 0.24 0.03 0.01 0.02 0.01
4.6: 0.26 0.04 0.01 0.02 0.02
4.8: 0.26 0.03 0.01 0.02 0.02
5.0: 0.33 0.04 0.01 0.02 0.03
5.2: 0.34 0.05 0.01 0.02 0.04
5.4: 0.42 0.05 0.01 0.02 0.07
5.6: 0.36 0.04 0.01 0.02 0.06
5.8: 0.32 0.04 0.01 0.01 0.06
6.0: 0.38 0.05 0.01 0.01 0.08
6.2: 0.42 0.05 0.01 0.02 0.10
6.4: 0.44 0.05 0.01 0.02 0.10
6.6: 0.39 0.04 0.01 0.01 0.10
6.8: 0.42 0.05 0.01 0.01 0.11
7.0: 0.43 0.05 0.01 0.01 0.11
7.2: 0.52 0.06 0.01 0.01 0.14
7.4: 0.54 0.06 0.01 0.01 0.15
7.6: 0.46 0.05 0.01 0.01 0.12
7.8: 0.53 0.05 0.01 0.01 0.14
8.0: 0.49 0.05 0.01 0.01 0.13

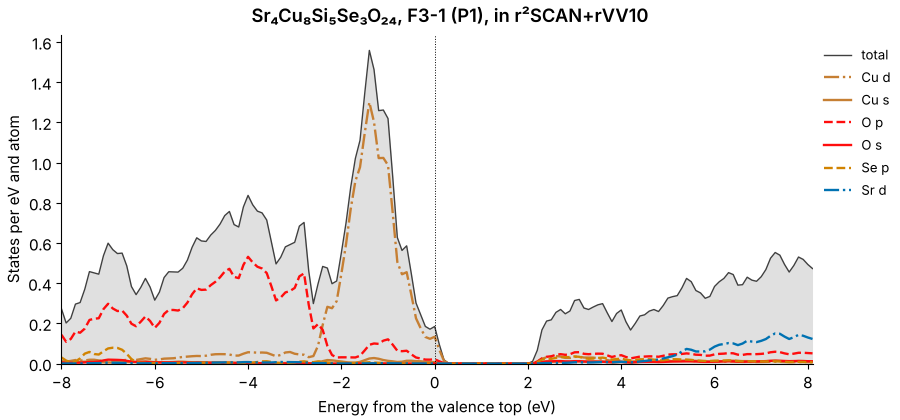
Density of states of F3-1, smeared by 0.1 eV. The gap on the k-mesh is 2.29 eV. The valence top has most weight on Cu d, and the conduction bottom on O p. No bands along a path were calculated for this cell of 44 atoms.

S11, an ordered state, has 44 atoms in the cell that was calculated.
Its relaxation, from the learned potential's structure, with the volume in Å³/atom, the pressure in GPa, the largest force in eV/Å and the energy in meV/atom above the last step's:
13.994 +0.51 1.200 +4.34
13.716 +1.22 1.220 +3.66
13.730 0.00 0.356 +0.99
13.702 -0.03 0.277 +0.54
13.741 -0.01 0.175 +0.53
13.717 +0.09 0.135 +0.35
13.722 +0.21 0.134 +0.27
13.750 -0.06 0.082 +0.12
13.743 +0.01 0.093 +0.19
13.731 +0.03 0.059 +0.02
13.718 -0.02 0.073 +0.04
13.707 +0.03 0.035 0.00
Relaxed:
P1; a 7.163, b 7.790, c 11.801, α 73.5, β 90.0, γ 73.6
Sr 0.566 0.729 0.788
Sr 0.925 0.257 0.391
Sr 0.950 0.689 0.493
Sr 0.005 0.854 0.015
Si 0.070 0.957 0.711
Si 0.280 0.230 0.611
Si 0.429 0.301 0.834
Si 0.045 0.571 0.827
Si 0.475 0.920 0.023
Cu 0.700 0.079 0.573
Cu 0.879 0.315 0.766
Cu 0.539 0.538 0.096
Cu 0.220 0.262 0.094
Cu 0.671 0.694 0.252
Cu 0.309 0.875 0.260
Cu 0.425 0.027 0.416
Cu 0.859 0.392 0.012
Se 0.243 0.464 0.271
Se 0.501 0.601 0.507
Se 0.700 0.118 0.201
O 0.585 0.409 0.835
O 0.502 0.078 0.904
O 0.451 0.202 0.521
O 0.075 0.349 0.541
O 0.351 0.329 0.699
O 0.272 0.018 0.689
O 0.010 0.570 0.295
O 0.243 0.227 0.303
O 0.916 0.561 0.718
O 0.895 0.626 0.924
O 0.212 0.501 0.120
O 0.226 0.385 0.894
O 0.290 0.720 0.415
O 0.672 0.554 0.409
O 0.422 0.761 0.976
O 0.290 0.003 0.095
O 0.557 0.791 0.531
O 0.684 0.844 0.101
O 0.938 0.052 0.800
O 0.160 0.731 0.780
O 0.854 0.147 0.088
O 0.660 0.335 0.226
O 0.963 0.975 0.585
O 0.863 0.989 0.320
Sr has 5 to 8 O at 2.36–2.94 Å (uncounted ones from 2.90); Si has 4 O at 1.58–1.67 Å; Cu has 2 or 3 O at 1.78–2.29 Å (uncounted ones from 2.34); Se has 3 O at 1.70–1.78 Å.
By those neighbours, the Sr polyhedra share corners, edges and faces with one another and form sheets; the Si polyhedra share corners with one another and form chains; the Cu polyhedra share corners with one another and form isolated groups; no two Se share an anion. All the bonds between cations and anions together form a three-dimensional network.

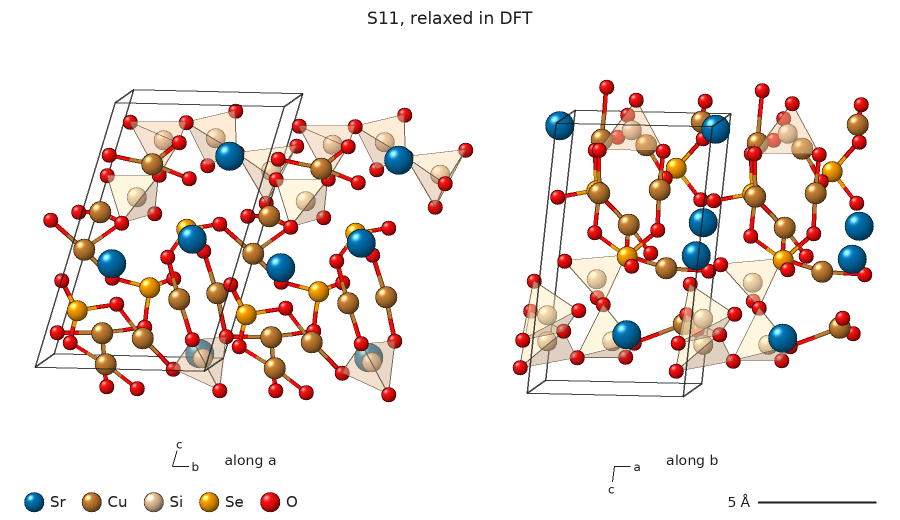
S11, relaxed in DFT, seen along a (left) and along b (right), with its conventional cell outlined. Polyhedra are drawn round Si, and the bonds of Sr are left out.

Volume 13.71 Å³/atom. Energy +0.1 meV/atom above DFT's lowest, where the learned potential had +3.2 above its own lowest of these.
On the final k-mesh, 4×3×2, the largest force is 0.039 eV/Å.
The gap is 1.79 eV, and the smallest direct one 1.82 eV.
The valence top lies at k = (0.500, 0.333, 0.000) in the calculated cell's axes, and is 81% Cu d, 13% O p and 4% Cu s. Its inverse masses along x, y and z are 0.15, 0.06 and 0.01 per electron mass.
The conduction bottom lies at k = (0.000, 0.000, 0.500) in the calculated cell's axes, and is 28% O p, 22% Cu d, 18% Se p, 7% O s and 7% Cu p. Its inverse masses along x, y and z are 0.55, 0.64 and 0.40 per electron mass.
The relaxation and the bands in r²SCAN+rVV10 took 2932 s on 16 CPU cores (AMD EPYC).
In our DFT code, on that code's own k-mesh, r²SCAN without rVV10 gives a gap of 1.82 eV and the hybrid with 26.4% exact exchange 4.06 eV. That share is 1/ε∞, with ε∞ = 3.79 from r²SCAN's linear response for this state. Adding the shift gives 4.03 eV.
The density of states per eV and atom, smeared by 0.1 eV, against the energy in eV from the valence top. An orbital's share counts only what lies in the atoms' spheres. Energies with no states are left out. Columns: total, O p, Cu d, Se p, Sr d.
-8.0: 0.45 0.22 0.01 0.05 0.00
-7.8: 0.49 0.23 0.02 0.06 0.00
-7.6: 0.53 0.25 0.02 0.07 0.00
-7.4: 0.38 0.19 0.01 0.04 0.00
-7.2: 0.34 0.17 0.01 0.02 0.00
-7.0: 0.40 0.21 0.01 0.03 0.00
-6.8: 0.37 0.20 0.01 0.01 0.00
-6.6: 0.34 0.19 0.01 0.01 0.00
-6.4: 0.35 0.19 0.02 0.00 0.00
-6.2: 0.48 0.27 0.02 0.00 0.00
-6.0: 0.48 0.27 0.03 0.00 0.00
-5.8: 0.54 0.31 0.03 0.00 0.00
-5.6: 0.57 0.33 0.03 0.00 0.00
-5.4: 0.57 0.34 0.03 0.00 0.00
-5.2: 0.67 0.41 0.04 0.00 0.00
-5.0: 0.65 0.40 0.04 0.00 0.00
-4.8: 0.76 0.47 0.05 0.00 0.01
-4.6: 0.83 0.53 0.05 0.00 0.01
-4.4: 0.93 0.59 0.07 0.01 0.01
-4.2: 0.84 0.53 0.07 0.01 0.01
-4.0: 0.75 0.48 0.05 0.01 0.01
-3.8: 0.71 0.45 0.05 0.01 0.01
-3.6: 0.71 0.45 0.06 0.01 0.01
-3.4: 0.53 0.32 0.04 0.01 0.01
-3.2: 0.46 0.28 0.04 0.01 0.01
-3.0: 0.29 0.17 0.03 0.01 0.00
-2.8: 0.13 0.06 0.03 0.00 0.00
-2.6: 0.30 0.02 0.22 0.00 0.00
-2.4: 0.77 0.04 0.64 0.00 0.00
-2.2: 0.61 0.03 0.50 0.00 0.00
-2.0: 0.89 0.06 0.73 0.01 0.00
-1.8: 0.99 0.06 0.83 0.00 0.00
-1.6: 1.22 0.09 1.03 0.01 0.00
-1.4: 0.93 0.08 0.77 0.00 0.00
-1.2: 0.66 0.05 0.55 0.00 0.00
-1.0: 0.72 0.04 0.62 0.00 0.00
-0.8: 0.69 0.05 0.58 0.00 0.00
-0.6: 0.40 0.04 0.31 0.00 0.00
-0.4: 0.39 0.04 0.31 0.00 0.00
-0.2: 0.22 0.02 0.17 0.00 0.00
0.0: 0.27 0.03 0.20 0.00 0.00
0.2: 0.02 0.00 0.01 0.00 0.00
1.8: 0.08 0.01 0.01 0.01 0.00
2.0: 0.22 0.04 0.03 0.03 0.00
2.2: 0.28 0.05 0.03 0.04 0.00
2.4: 0.27 0.05 0.03 0.04 0.00
2.6: 0.18 0.03 0.02 0.02 0.00
2.8: 0.23 0.04 0.02 0.03 0.01
3.0: 0.23 0.04 0.02 0.02 0.01
3.2: 0.26 0.04 0.03 0.02 0.01
3.4: 0.22 0.04 0.02 0.02 0.01
3.6: 0.28 0.04 0.02 0.03 0.02
3.8: 0.26 0.04 0.02 0.02 0.01
4.0: 0.35 0.05 0.02 0.02 0.02
4.2: 0.30 0.04 0.02 0.02 0.02
4.4: 0.19 0.03 0.01 0.01 0.01
4.6: 0.21 0.03 0.01 0.02 0.02
4.8: 0.19 0.03 0.01 0.01 0.02
5.0: 0.33 0.05 0.01 0.02 0.05
5.2: 0.37 0.05 0.01 0.02 0.07
5.4: 0.42 0.06 0.01 0.02 0.10
5.6: 0.42 0.05 0.01 0.02 0.10
5.8: 0.42 0.05 0.01 0.02 0.12
6.0: 0.41 0.04 0.01 0.01 0.13
6.2: 0.41 0.04 0.01 0.01 0.13
6.4: 0.40 0.04 0.01 0.01 0.13
6.6: 0.43 0.04 0.01 0.01 0.13
6.8: 0.47 0.05 0.01 0.01 0.13
7.0: 0.47 0.05 0.01 0.01 0.14
7.2: 0.49 0.05 0.01 0.01 0.15
7.4: 0.48 0.05 0.01 0.01 0.14
7.6: 0.48 0.05 0.01 0.01 0.14
7.8: 0.49 0.06 0.01 0.01 0.14

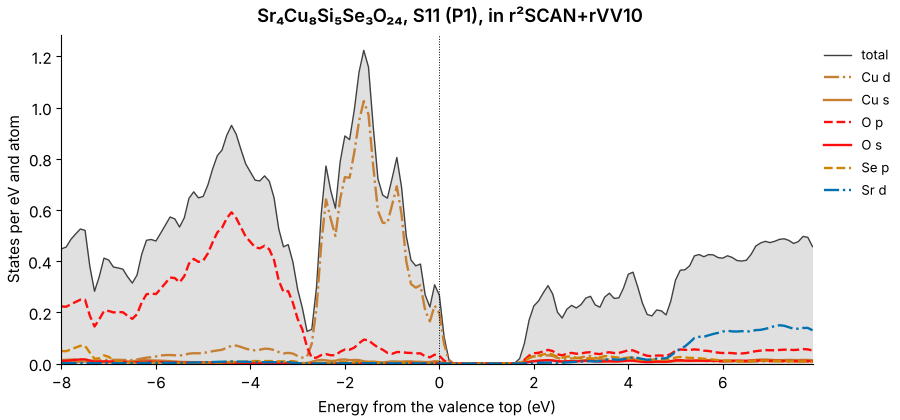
Density of states of S11, smeared by 0.1 eV. The gap on the k-mesh is 1.79 eV. The valence top has most weight on Cu d, and the conduction bottom on O p. No bands along a path were calculated for this cell of 44 atoms.

S12, an ordered state, has 44 atoms in the cell that was calculated.
Its relaxation, from the learned potential's structure, with the volume in Å³/atom, the pressure in GPa, the largest force in eV/Å and the energy in meV/atom above the last step's:
13.771 +0.41 1.177 +3.97
13.497 +1.29 1.188 +3.51
13.529 +0.34 0.259 +0.84
13.572 +0.05 0.144 +0.28
13.603 -0.28 0.105 +0.21
13.564 0.00 0.060 +0.07
13.553 0.00 0.042 +0.02
13.554 -0.09 0.069 +0.03
13.549 -0.09 0.049 +0.02
13.538 +0.03 0.055 +0.02
13.551 -0.04 0.022 0.00
Relaxed:
P1; a 7.055, b 7.759, c 11.831, α 106.7, β 90.0, γ 105.3
Sr 0.432 0.732 0.217
Sr 0.106 0.249 0.597
Sr 0.050 0.693 0.512
Sr 0.993 0.847 0.985
Si 0.917 0.947 0.308
Si 0.699 0.231 0.395
Si 0.571 0.302 0.167
Si 0.951 0.569 0.176
Si 0.528 0.919 0.981
Cu 0.294 0.126 0.346
Cu 0.129 0.315 0.249
Cu 0.471 0.537 0.909
Cu 0.780 0.259 0.905
Cu 0.332 0.693 0.751
Cu 0.695 0.882 0.746
Cu 0.577 0.038 0.578
Cu 0.144 0.395 0.992
Se 0.771 0.459 0.724
Se 0.510 0.615 0.495
Se 0.306 0.119 0.806
O 0.407 0.408 0.167
O 0.497 0.079 0.100
O 0.497 0.191 0.462
O 0.895 0.349 0.476
O 0.660 0.337 0.301
O 0.720 0.022 0.315
O 0.007 0.573 0.712
O 0.774 0.224 0.688
O 0.079 0.557 0.285
O 0.102 0.628 0.081
O 0.787 0.494 0.875
O 0.772 0.385 0.106
O 0.715 0.732 0.592
O 0.333 0.562 0.590
O 0.588 0.762 0.029
O 0.715 0.004 0.911
O 0.444 0.800 0.468
O 0.318 0.841 0.903
O 0.079 0.051 0.230
O 0.830 0.729 0.224
O 0.148 0.146 0.918
O 0.342 0.336 0.781
O 0.011 0.957 0.433
O 0.148 0.989 0.686
Sr has 6 to 8 O at 2.37–2.85 Å (uncounted ones from 2.86); Si has 4 O at 1.58–1.67 Å; Cu has 2 or 3 O at 1.84–2.30 Å (uncounted ones from 2.37); Se has 3 O at 1.69–1.76 Å.
By those neighbours, the Sr polyhedra share corners, edges and faces with one another and form sheets; the Si polyhedra share corners with one another and form chains; the Cu polyhedra share corners with one another and form isolated groups; no two Se share an anion. All the bonds between cations and anions together form a three-dimensional network.

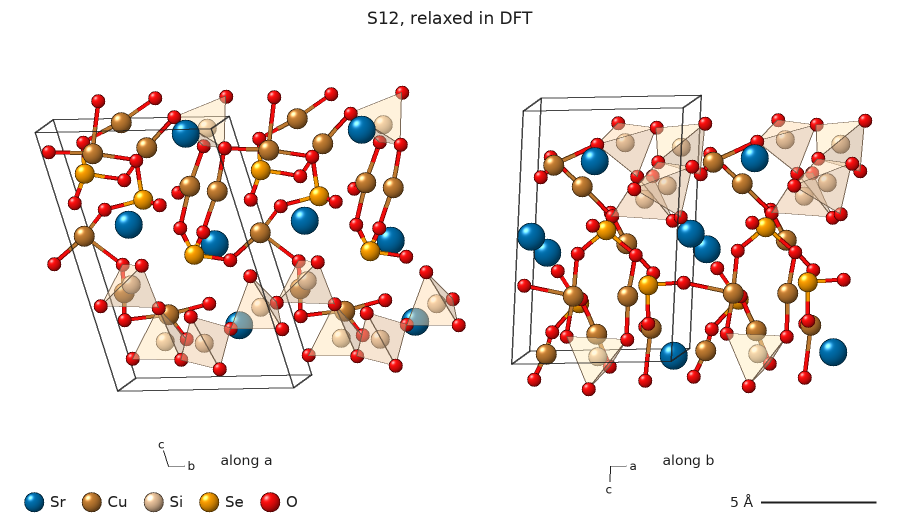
S12, relaxed in DFT, seen along a (left) and along b (right), with its conventional cell outlined. Polyhedra are drawn round Si, and the bonds of Sr are left out.

Volume 13.55 Å³/atom. Energy 0.0 meV/atom above DFT's lowest, where the learned potential had +3.5 above its own lowest of these.
On the final k-mesh, 4×3×2, the largest force is 0.024 eV/Å.
The gap is 1.92 eV, and the smallest direct one 1.93 eV.
The valence top lies at k = (0.000, 0.333, 0.500) in the calculated cell's axes, and is 79% Cu d, 14% O p and 3% Cu s. Its inverse masses along x, y and z are 0.44, 0.04 and 0.06 per electron mass.
The conduction bottom lies at k = (0.000, 0.000, 0.500) in the calculated cell's axes, and is 28% Cu d, 23% O p, 12% Se p, 11% O s and 9% Cu s. Its inverse masses along x, y and z are 0.60, 0.74 and 0.49 per electron mass.
The relaxation and the bands in r²SCAN+rVV10 took 10278 s on 16 CPU cores (Intel(R) Xeon(R) Processor).
In our DFT code, on that code's own k-mesh, r²SCAN without rVV10 gives a gap of 1.94 eV and the hybrid with 26.3% exact exchange 4.20 eV. That share is 1/ε∞, with ε∞ = 3.80 from r²SCAN's linear response for this state. Adding the shift gives 4.18 eV.
The bands nearest the valence top, in eV from it:
Γ: -0.89 -0.75 -0.69 -0.57 -0.47 -0.35 -0.31 -0.03 2.02 2.15 2.29 2.55 2.75 2.91 3.38 3.46
X: -0.85 -0.74 -0.70 -0.57 -0.52 -0.33 -0.31 -0.17 2.00 2.20 2.37 2.71 2.81 2.98 3.27 3.37
Y: -0.89 -0.74 -0.70 -0.54 -0.49 -0.37 -0.32 -0.01 1.92 2.24 2.39 2.48 2.85 2.90 3.13 3.41
Z: -0.88 -0.75 -0.71 -0.54 -0.46 -0.39 -0.25 0.00 2.09 2.27 2.44 2.54 2.85 3.05 3.08 3.22
R_2: -0.90 -0.81 -0.71 -0.53 -0.47 -0.32 -0.27 -0.12 2.06 2.26 2.47 2.49 2.88 3.15 3.23 3.39
T_2: -0.88 -0.75 -0.70 -0.55 -0.49 -0.34 -0.28 0.01 2.15 2.32 2.37 2.55 2.82 2.91 3.12 3.23
U_2: -0.89 -0.80 -0.73 -0.53 -0.44 -0.32 -0.29 -0.13 2.10 2.25 2.46 2.50 2.92 3.06 3.20 3.38
V_2: -0.86 -0.75 -0.70 -0.58 -0.54 -0.35 -0.27 -0.16 2.03 2.19 2.37 2.68 2.83 3.00 3.25 3.39
0.2 of the way from Γ to X: -0.89 -0.74 -0.69 -0.57 -0.48 -0.35 -0.31 -0.04 2.03 2.13 2.31 2.54 2.75 2.91 3.35 3.44
0.4 of the way from Γ to X: -0.88 -0.74 -0.70 -0.56 -0.50 -0.36 -0.30 -0.08 2.05 2.13 2.36 2.55 2.75 2.93 3.30 3.42
0.6 of the way from Γ to X: -0.87 -0.73 -0.70 -0.56 -0.51 -0.35 -0.30 -0.12 2.03 2.16 2.39 2.61 2.75 2.95 3.27 3.41
0.8 of the way from Γ to X: -0.86 -0.73 -0.70 -0.56 -0.52 -0.34 -0.30 -0.16 2.01 2.19 2.38 2.69 2.77 2.97 3.26 3.38
0.2 of the way from Y to Γ: -0.89 -0.74 -0.70 -0.54 -0.49 -0.37 -0.32 -0.02 1.92 2.24 2.37 2.50 2.84 2.90 3.16 3.41
0.4 of the way from Y to Γ: -0.89 -0.74 -0.70 -0.55 -0.48 -0.36 -0.31 -0.02 1.94 2.24 2.33 2.52 2.81 2.90 3.23 3.42
0.6 of the way from Y to Γ: -0.89 -0.74 -0.70 -0.56 -0.48 -0.36 -0.31 -0.02 1.97 2.21 2.30 2.53 2.78 2.90 3.30 3.43
0.8 of the way from Y to Γ: -0.89 -0.74 -0.69 -0.57 -0.48 -0.35 -0.31 -0.02 2.00 2.17 2.29 2.54 2.76 2.91 3.36 3.45
0.2 of the way from Γ to Z: -0.89 -0.74 -0.69 -0.57 -0.48 -0.35 -0.30 -0.02 2.02 2.17 2.31 2.55 2.75 2.91 3.36 3.41
0.4 of the way from Γ to Z: -0.89 -0.74 -0.70 -0.55 -0.49 -0.36 -0.29 -0.02 2.04 2.21 2.39 2.56 2.73 2.92 3.27 3.35
0.6 of the way from Γ to Z: -0.88 -0.74 -0.71 -0.54 -0.49 -0.37 -0.27 -0.01 2.06 2.24 2.46 2.55 2.75 2.96 3.18 3.29
0.8 of the way from Γ to Z: -0.88 -0.74 -0.71 -0.54 -0.47 -0.38 -0.26 0.00 2.08 2.26 2.46 2.54 2.82 3.01 3.11 3.24
0.2 of the way from R_2 to Γ: -0.90 -0.80 -0.71 -0.53 -0.47 -0.33 -0.28 -0.11 2.07 2.26 2.47 2.50 2.83 3.06 3.25 3.42
0.4 of the way from R_2 to Γ: -0.89 -0.78 -0.71 -0.53 -0.47 -0.35 -0.29 -0.08 2.09 2.23 2.46 2.52 2.72 2.99 3.27 3.44
0.6 of the way from R_2 to Γ: -0.89 -0.76 -0.71 -0.54 -0.47 -0.35 -0.30 -0.06 2.10 2.17 2.38 2.54 2.71 2.94 3.31 3.46
0.8 of the way from R_2 to Γ: -0.89 -0.75 -0.70 -0.56 -0.48 -0.35 -0.30 -0.03 2.05 2.15 2.31 2.55 2.75 2.91 3.35 3.46
0.2 of the way from Γ to T_2: -0.89 -0.74 -0.70 -0.56 -0.48 -0.36 -0.30 -0.02 2.04 2.15 2.30 2.56 2.74 2.91 3.37 3.41
0.4 of the way from Γ to T_2: -0.88 -0.74 -0.71 -0.53 -0.49 -0.37 -0.29 -0.01 2.09 2.17 2.33 2.59 2.71 2.91 3.27 3.38
0.6 of the way from Γ to T_2: -0.88 -0.74 -0.72 -0.53 -0.49 -0.37 -0.28 0.00 2.13 2.22 2.36 2.60 2.72 2.91 3.18 3.33
0.8 of the way from Γ to T_2: -0.88 -0.74 -0.71 -0.54 -0.49 -0.35 -0.28 0.00 2.15 2.29 2.37 2.57 2.78 2.92 3.13 3.27
0.2 of the way from U_2 to Γ: -0.89 -0.79 -0.73 -0.53 -0.45 -0.33 -0.29 -0.12 2.10 2.23 2.47 2.52 2.83 3.07 3.19 3.38
0.4 of the way from U_2 to Γ: -0.89 -0.77 -0.72 -0.53 -0.46 -0.34 -0.29 -0.09 2.12 2.18 2.49 2.59 2.67 3.03 3.20 3.39
0.6 of the way from U_2 to Γ: -0.89 -0.75 -0.71 -0.54 -0.48 -0.35 -0.30 -0.06 2.10 2.16 2.43 2.55 2.69 2.95 3.26 3.44
0.8 of the way from U_2 to Γ: -0.89 -0.75 -0.70 -0.56 -0.48 -0.35 -0.31 -0.03 2.04 2.16 2.32 2.55 2.75 2.91 3.34 3.47
0.2 of the way from Γ to V_2: -0.89 -0.74 -0.69 -0.57 -0.48 -0.36 -0.31 -0.04 2.02 2.15 2.31 2.55 2.76 2.91 3.34 3.42
0.4 of the way from Γ to V_2: -0.88 -0.74 -0.69 -0.55 -0.50 -0.36 -0.31 -0.07 2.05 2.14 2.37 2.55 2.78 2.92 3.29 3.38
0.6 of the way from Γ to V_2: -0.88 -0.74 -0.69 -0.56 -0.52 -0.35 -0.31 -0.11 2.06 2.14 2.40 2.59 2.80 2.96 3.27 3.36
0.8 of the way from Γ to V_2: -0.87 -0.75 -0.70 -0.57 -0.53 -0.35 -0.29 -0.15 2.04 2.17 2.38 2.65 2.82 2.98 3.25 3.37
The density of states per eV and atom, smeared by 0.1 eV, against the energy in eV from the valence top. An orbital's share counts only what lies in the atoms' spheres. Energies with no states are left out. Columns: total, O p, Cu d, Se p, Sr d.
-8.0: 0.48 0.24 0.02 0.05 0.00
-7.8: 0.44 0.21 0.01 0.05 0.00
-7.6: 0.37 0.17 0.01 0.06 0.00
-7.4: 0.53 0.25 0.01 0.07 0.00
-7.2: 0.40 0.20 0.01 0.03 0.00
-7.0: 0.45 0.22 0.02 0.03 0.00
-6.8: 0.43 0.23 0.02 0.01 0.00
-6.6: 0.36 0.20 0.02 0.01 0.00
-6.4: 0.36 0.20 0.02 0.00 0.00
-6.2: 0.44 0.25 0.02 0.00 0.00
-6.0: 0.42 0.24 0.02 0.00 0.00
-5.8: 0.46 0.27 0.03 0.00 0.00
-5.6: 0.57 0.34 0.03 0.00 0.00
-5.4: 0.64 0.39 0.03 0.00 0.00
-5.2: 0.63 0.39 0.04 0.00 0.00
-5.0: 0.68 0.42 0.04 0.00 0.00
-4.8: 0.74 0.47 0.04 0.00 0.01
-4.6: 0.75 0.48 0.04 0.00 0.01
-4.4: 0.85 0.54 0.06 0.01 0.01
-4.2: 0.80 0.50 0.06 0.01 0.01
-4.0: 0.68 0.42 0.05 0.01 0.01
-3.8: 0.68 0.42 0.05 0.01 0.01
-3.6: 0.84 0.53 0.06 0.01 0.01
-3.4: 0.64 0.40 0.05 0.01 0.01
-3.2: 0.47 0.29 0.04 0.01 0.01
-3.0: 0.33 0.19 0.03 0.01 0.00
-2.8: 0.20 0.12 0.02 0.00 0.00
-2.6: 0.07 0.01 0.05 0.00 0.00
-2.4: 0.45 0.03 0.34 0.00 0.00
-2.2: 0.64 0.03 0.53 0.00 0.00
-2.0: 0.76 0.04 0.65 0.00 0.00
-1.8: 0.83 0.05 0.70 0.00 0.00
-1.6: 0.93 0.05 0.80 0.00 0.00
-1.4: 1.45 0.09 1.25 0.01 0.00
-1.2: 1.29 0.09 1.09 0.00 0.00
-1.0: 0.84 0.07 0.71 0.00 0.00
-0.8: 0.54 0.04 0.44 0.00 0.00
-0.6: 0.43 0.04 0.33 0.00 0.00
-0.4: 0.43 0.05 0.32 0.00 0.00
-0.2: 0.28 0.03 0.21 0.00 0.00
0.0: 0.13 0.02 0.10 0.00 0.00
0.2: 0.01 0.00 0.01 0.00 0.00
1.8: 0.01 0.00 0.00 0.00 0.00
2.0: 0.16 0.03 0.02 0.02 0.00
2.2: 0.26 0.05 0.03 0.03 0.00
2.4: 0.27 0.05 0.03 0.03 0.00
2.6: 0.22 0.04 0.02 0.03 0.00
2.8: 0.21 0.04 0.02 0.03 0.00
3.0: 0.23 0.04 0.03 0.02 0.01
3.2: 0.24 0.04 0.03 0.02 0.01
3.4: 0.25 0.04 0.02 0.02 0.01
3.6: 0.27 0.04 0.02 0.03 0.01
3.8: 0.26 0.05 0.01 0.03 0.01
4.0: 0.24 0.04 0.01 0.02 0.01
4.2: 0.26 0.04 0.01 0.02 0.01
4.4: 0.25 0.04 0.01 0.02 0.02
4.6: 0.23 0.04 0.01 0.02 0.02
4.8: 0.26 0.04 0.01 0.02 0.03
5.0: 0.35 0.05 0.01 0.02 0.06
5.2: 0.38 0.05 0.01 0.02 0.08
5.4: 0.39 0.05 0.01 0.02 0.08
5.6: 0.44 0.05 0.01 0.02 0.11
5.8: 0.38 0.04 0.01 0.02 0.10
6.0: 0.39 0.04 0.01 0.02 0.11
6.2: 0.36 0.04 0.01 0.01 0.10
6.4: 0.37 0.04 0.01 0.01 0.11
6.6: 0.39 0.04 0.01 0.01 0.12
6.8: 0.48 0.05 0.01 0.01 0.15
7.0: 0.50 0.06 0.01 0.01 0.15
7.2: 0.48 0.05 0.01 0.01 0.14
7.4: 0.50 0.06 0.01 0.01 0.15
7.6: 0.55 0.06 0.01 0.01 0.17
7.8: 0.48 0.06 0.01 0.01 0.13
8.0: 0.50 0.06 0.01 0.01 0.13
8.2: 0.50 0.06 0.01 0.01 0.13
8.4: 0.48 0.06 0.01 0.01 0.12
8.6: 0.45 0.05 0.01 0.01 0.10
8.8: 0.47 0.06 0.01 0.01 0.10
9.0: 0.40 0.05 0.01 0.01 0.07
9.2: 0.36 0.05 0.01 0.01 0.06
9.4: 0.41 0.05 0.01 0.01 0.06
9.6: 0.38 0.05 0.01 0.01 0.05
9.8: 0.40 0.05 0.01 0.01 0.04
10.0: 0.49 0.07 0.01 0.01 0.05
10.2: 0.40 0.05 0.01 0.01 0.04
10.4: 0.38 0.05 0.01 0.00 0.03
10.6: 0.42 0.06 0.01 0.01 0.03
10.8: 0.39 0.05 0.01 0.00 0.03
11.0: 0.39 0.05 0.01 0.01 0.02
11.2: 0.38 0.05 0.01 0.01 0.02
11.4: 0.43 0.05 0.01 0.01 0.03
11.6: 0.39 0.05 0.01 0.01 0.02
11.8: 0.35 0.04 0.01 0.01 0.02
12.0: 0.41 0.04 0.01 0.01 0.02
12.2: 0.42 0.04 0.01 0.01 0.02
12.4: 0.43 0.04 0.01 0.01 0.02
12.6: 0.35 0.03 0.01 0.01 0.02
12.8: 0.37 0.04 0.01 0.01 0.02

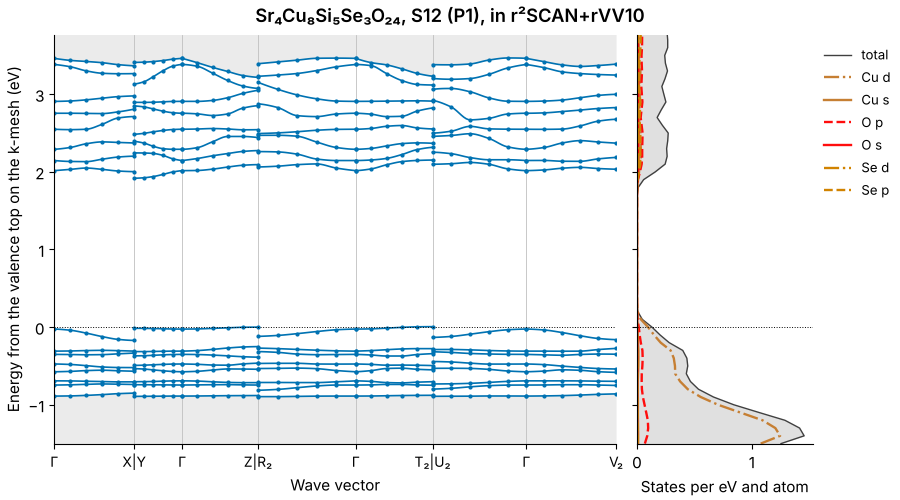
Bands and density of states of S12, in its cell of 44 atoms. The gap is 1.92 eV and indirect. The valence top lies at k = (0.00, 0.33, 0.50) in the calculated cell's axes with most weight on Cu d, and the conduction bottom at k = (0.00, 0.00, 0.50) in the calculated cell's axes with most on Cu d. Dots are calculated levels and lines join them in order of energy; only 16 bands round the valence top were kept, and any others lie in the grey areas.

S41, an ordered state, has 44 atoms in the cell that was calculated.
Its relaxation, from the learned potential's structure, with the volume in Å³/atom, the pressure in GPa, the largest force in eV/Å and the energy in meV/atom above the last step's:
15.030 +0.26 1.498 +4.88
14.731 +1.02 1.527 +4.40
14.697 +0.28 0.410 +0.91
14.784 -0.48 0.404 +1.04
14.759 -0.12 0.154 +0.31
14.787 -0.34 0.185 +0.65
14.722 -0.08 0.064 +0.16
14.737 0.00 0.083 +0.13
14.762 -0.18 0.071 +0.07
14.726 -0.17 0.068 +0.04
14.705 -0.11 0.025 0.00
Relaxed:
P1; a 8.413, b 8.696, c 9.805, α 74.6, β 77.0, γ 71.2
Sr 0.247 0.235 0.801
Sr 0.438 0.513 0.968
Sr 0.881 0.511 0.522
Sr 0.486 0.898 0.557
Si 0.337 0.486 0.334
Si 0.495 0.146 0.232
Si 0.843 0.968 0.344
Si 0.019 0.672 0.202
Si 0.416 0.556 0.595
Cu 0.673 0.578 0.226
Cu 0.411 0.824 0.204
Cu 0.166 0.039 0.323
Cu 0.984 0.258 0.158
Cu 0.773 0.166 0.959
Cu 0.644 0.257 0.717
Cu 0.083 0.895 0.956
Cu 0.060 0.791 0.552
Se 0.564 0.899 0.881
Se 0.912 0.530 0.903
Se 0.014 0.050 0.682
O 0.365 0.314 0.285
O 0.371 0.450 0.496
O 0.555 0.197 0.065
O 0.644 0.071 0.334
O 0.452 0.590 0.212
O 0.397 0.002 0.291
O 0.919 0.865 0.215
O 0.846 0.837 0.496
O 0.142 0.676 0.051
O 0.137 0.588 0.334
O 0.936 0.111 0.326
O 0.887 0.562 0.248
O 0.538 0.749 0.812
O 0.371 0.961 0.982
O 0.587 0.609 0.524
O 0.431 0.426 0.750
O 0.541 0.056 0.729
O 0.268 0.727 0.610
O 0.073 0.383 0.993
O 0.758 0.432 0.962
O 0.866 0.222 0.611
O 0.195 0.106 0.611
O 0.996 0.491 0.736
O 0.994 0.107 0.855
Sr has 6 to 8 O at 2.34–2.85 Å; Si has 4 O at 1.59–1.67 Å; Cu has 2 or 3 O at 1.81–2.22 Å (uncounted ones from 2.28); Se has 3 O at 1.69–1.85 Å; Cu–Cu contacts of 2.49 Å.
By those neighbours, the Sr polyhedra share corners and edges with one another and form sheets; the Si polyhedra share corners with one another and form chains; the Cu polyhedra share corners with one another and form isolated groups; no two Se share an anion. All the bonds between cations and anions together form a three-dimensional network.

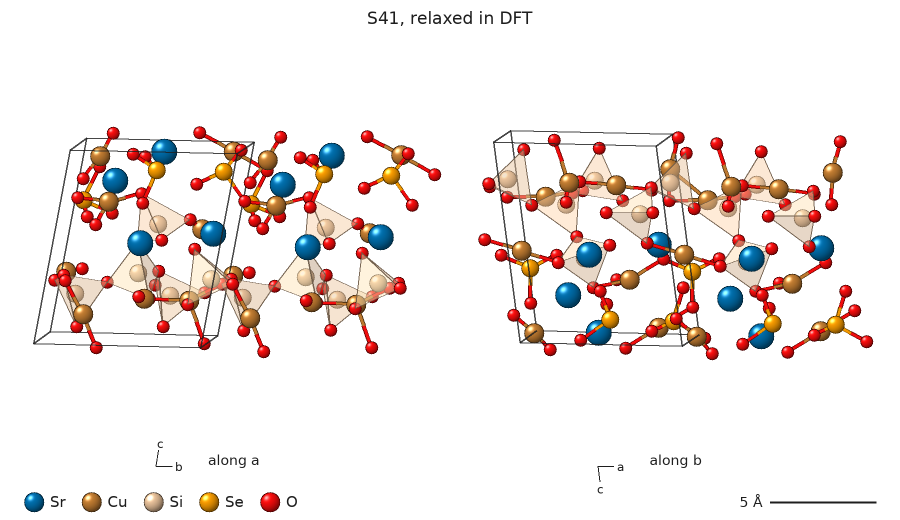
S41, relaxed in DFT, seen along a (left) and along b (right), with its conventional cell outlined. Polyhedra are drawn round Si, and the bonds of Sr are left out.

Volume 14.70 Å³/atom. Energy +15.4 meV/atom above DFT's lowest, where the learned potential had +6.1 above its own lowest of these.
On the final k-mesh, 3×3×3, the largest force is 0.026 eV/Å.
The gap is 2.04 eV, and the smallest direct one 2.06 eV.
The valence top lies at k = (0.000, 0.333, 0.000) in the calculated cell's axes, and is 79% Cu d, 14% O p and 4% Cu s. Its inverse masses along x, y and z are 0.04, 0.02 and 0.07 per electron mass.
The conduction bottom lies at k = (0.000, 0.000, 0.333) in the calculated cell's axes, and is 30% O p, 25% Cu d, 24% Se p, 5% O s and 5% Se d. Its inverse masses along x, y and z are 0.12, 0.12 and 0.16 per electron mass.
The relaxation and the bands in r²SCAN+rVV10 took 11483 s on 16 CPU cores (Intel(R) Xeon(R) Processor @ 2.80GHz).
In our DFT code, on that code's own k-mesh, r²SCAN without rVV10 gives a gap of 2.03 eV and the hybrid with 26.4% exact exchange 4.25 eV. That share is 1/ε∞, with ε∞ = 3.79 from r²SCAN's linear response for S11, since this one's own ε∞ wasn't calculated. Adding the shift gives 4.26 eV.
The density of states per eV and atom, smeared by 0.1 eV, against the energy in eV from the valence top. An orbital's share counts only what lies in the atoms' spheres. Energies with no states are left out. Columns: total, O p, Cu d, Se p, Sr d.
-8.0: 0.25 0.13 0.01 0.02 0.00
-7.8: 0.34 0.18 0.02 0.02 0.00
-7.6: 0.34 0.17 0.02 0.03 0.00
-7.4: 0.32 0.15 0.01 0.04 0.00
-7.2: 0.52 0.26 0.02 0.06 0.00
-7.0: 0.66 0.33 0.02 0.09 0.00
-6.8: 0.53 0.27 0.02 0.06 0.00
-6.6: 0.45 0.23 0.02 0.04 0.00
-6.4: 0.33 0.16 0.01 0.03 0.00
-6.2: 0.45 0.25 0.03 0.01 0.00
-6.0: 0.42 0.24 0.02 0.01 0.00
-5.8: 0.47 0.27 0.02 0.00 0.00
-5.6: 0.54 0.32 0.03 0.00 0.00
-5.4: 0.56 0.34 0.03 0.00 0.00
-5.2: 0.54 0.33 0.03 0.00 0.00
-5.0: 0.47 0.29 0.03 0.00 0.00
-4.8: 0.52 0.33 0.03 0.00 0.00
-4.6: 0.65 0.40 0.04 0.00 0.00
-4.4: 0.70 0.44 0.04 0.00 0.01
-4.2: 0.75 0.47 0.05 0.00 0.01
-4.0: 0.84 0.54 0.05 0.00 0.01
-3.8: 0.80 0.51 0.05 0.00 0.01
-3.6: 0.90 0.58 0.07 0.01 0.01
-3.4: 0.75 0.48 0.06 0.01 0.01
-3.2: 0.45 0.29 0.03 0.00 0.00
-3.0: 0.45 0.28 0.04 0.01 0.01
-2.8: 0.49 0.29 0.05 0.01 0.01
-2.6: 0.40 0.23 0.04 0.01 0.00
-2.4: 0.18 0.07 0.06 0.01 0.00
-2.2: 0.33 0.03 0.24 0.00 0.00
-2.0: 0.42 0.02 0.35 0.00 0.00
-1.8: 0.46 0.02 0.38 0.00 0.00
-1.6: 0.91 0.03 0.79 0.00 0.00
-1.4: 1.19 0.05 1.05 0.00 0.00
-1.2: 1.33 0.07 1.16 0.00 0.00
-1.0: 1.35 0.11 1.10 0.00 0.00
-0.8: 1.08 0.10 0.88 0.00 0.00
-0.6: 0.78 0.08 0.62 0.00 0.00
-0.4: 0.39 0.04 0.30 0.00 0.00
-0.2: 0.46 0.05 0.33 0.00 0.00
0.0: 0.30 0.04 0.22 0.00 0.00
0.2: 0.02 0.00 0.02 0.00 0.00
1.8: 0.01 0.00 0.00 0.00 0.00
2.0: 0.15 0.03 0.02 0.03 0.00
2.2: 0.08 0.02 0.01 0.01 0.00
2.4: 0.05 0.01 0.01 0.00 0.00
2.6: 0.21 0.03 0.03 0.02 0.00
2.8: 0.18 0.03 0.02 0.02 0.00
3.0: 0.26 0.04 0.03 0.03 0.00
3.2: 0.30 0.05 0.03 0.03 0.01
3.4: 0.24 0.04 0.02 0.02 0.01
3.6: 0.21 0.03 0.02 0.02 0.00
3.8: 0.27 0.04 0.02 0.02 0.01
4.0: 0.24 0.04 0.02 0.02 0.01
4.2: 0.27 0.04 0.02 0.02 0.01
4.4: 0.27 0.04 0.02 0.02 0.01
4.6: 0.24 0.04 0.01 0.02 0.01
4.8: 0.23 0.03 0.01 0.02 0.02
5.0: 0.31 0.04 0.01 0.02 0.03
5.2: 0.31 0.04 0.01 0.02 0.04
5.4: 0.37 0.04 0.01 0.02 0.07
5.6: 0.44 0.05 0.01 0.02 0.09
5.8: 0.43 0.05 0.01 0.01 0.10
6.0: 0.47 0.05 0.01 0.01 0.11
6.2: 0.49 0.05 0.01 0.01 0.12
6.4: 0.41 0.05 0.01 0.01 0.10
6.6: 0.46 0.05 0.01 0.01 0.11
6.8: 0.43 0.05 0.01 0.01 0.10
7.0: 0.41 0.05 0.01 0.01 0.09
7.2: 0.47 0.06 0.01 0.01 0.10
7.4: 0.45 0.05 0.01 0.01 0.10
7.6: 0.45 0.05 0.01 0.01 0.10
7.8: 0.50 0.06 0.01 0.01 0.12
8.0: 0.45 0.05 0.01 0.01 0.10
8.2: 0.44 0.05 0.01 0.01 0.11

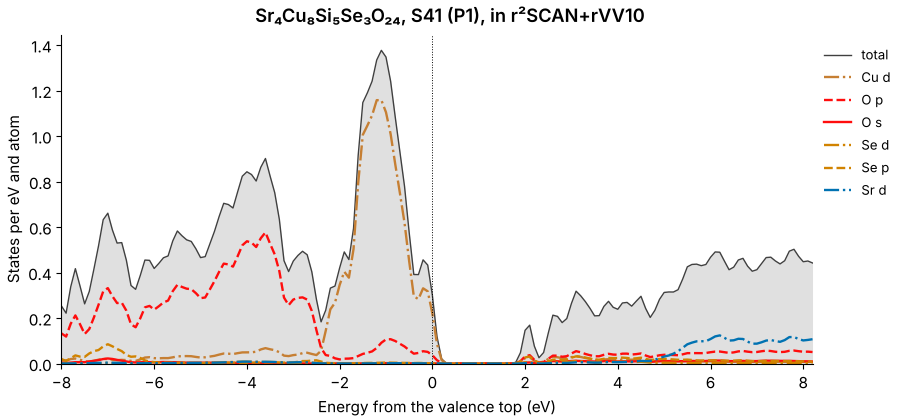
Density of states of S41, smeared by 0.1 eV. The gap on the k-mesh is 2.04 eV. The valence top has most weight on Cu d, and the conduction bottom on O p. No bands along a path were calculated for this cell of 44 atoms.

S6, an ordered state, has 44 atoms in the cell that was calculated.
Its relaxation, from the learned potential's structure, with the volume in Å³/atom, the pressure in GPa, the largest force in eV/Å and the energy in meV/atom above the last step's:
14.294 +0.38 1.173 +4.53
14.010 +1.07 1.196 +3.70
13.907 +0.36 0.274 +0.73
13.917 +0.09 0.204 +0.41
14.012 -0.17 0.146 +0.31
13.992 -0.04 0.100 +0.24
13.940 +0.02 0.133 +0.15
13.968 +0.02 0.045 +0.02
13.988 -0.09 0.056 +0.06
13.971 -0.14 0.062 0.00
13.947 -0.05 0.060 +0.04
13.933 +0.02 0.035 0.00
Relaxed:
P1; a 7.306, b 7.844, c 11.715, α 72.8, β 89.1, γ 73.5
Sr 0.572 0.729 0.785
Sr 0.923 0.261 0.393
Sr 0.958 0.686 0.497
Sr 0.015 0.832 0.031
Si 0.083 0.959 0.719
Si 0.286 0.231 0.603
Si 0.402 0.305 0.829
Si 0.035 0.584 0.823
Si 0.474 0.919 0.022
Cu 0.705 0.084 0.581
Cu 0.791 0.255 0.816
Cu 0.550 0.535 0.100
Cu 0.230 0.250 0.095
Cu 0.672 0.703 0.249
Cu 0.313 0.866 0.263
Cu 0.421 0.024 0.416
Cu 0.870 0.391 0.018
Se 0.249 0.455 0.270
Se 0.511 0.599 0.509
Se 0.709 0.115 0.207
O 0.558 0.414 0.833
O 0.480 0.083 0.898
O 0.463 0.198 0.519
O 0.088 0.351 0.530
O 0.340 0.339 0.691
O 0.280 0.020 0.685
O 0.018 0.578 0.280
O 0.238 0.223 0.306
O 0.204 0.387 0.886
O 0.903 0.597 0.712
O 0.236 0.484 0.118
O 0.897 0.626 0.929
O 0.302 0.705 0.419
O 0.682 0.559 0.409
O 0.434 0.754 0.978
O 0.291 0.995 0.097
O 0.555 0.792 0.531
O 0.680 0.857 0.096
O 0.980 0.045 0.819
O 0.165 0.732 0.784
O 0.861 0.146 0.092
O 0.664 0.331 0.231
O 0.962 0.993 0.595
O 0.868 0.988 0.327
Sr has 6 or 7 O at 2.40–3.00 Å (uncounted ones from 2.96); Si has 4 O at 1.58–1.67 Å; Cu has 2 or 3 O at 1.79–2.15 Å; Se has 3 O at 1.70–1.77 Å.
By those neighbours, the Sr polyhedra share corners, edges and faces with one another and form sheets; the Si polyhedra share corners with one another and form chains; the Cu polyhedra share corners with one another and form isolated groups; no two Se share an anion. All the bonds between cations and anions together form a three-dimensional network.

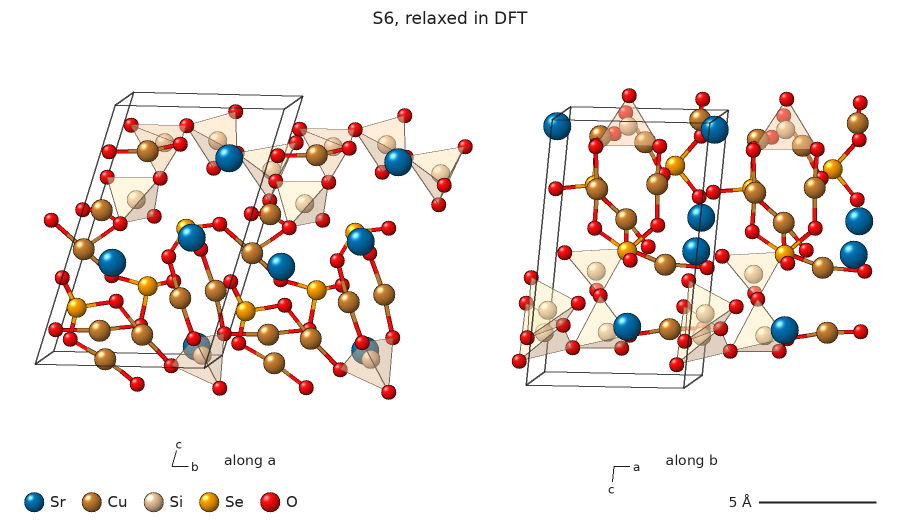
S6, relaxed in DFT, seen along a (left) and along b (right), with its conventional cell outlined. Polyhedra are drawn round Si, and the bonds of Sr are left out.

Volume 13.93 Å³/atom. Energy +0.5 meV/atom above DFT's lowest, where the learned potential had +2.0 above its own lowest of these.
On the final k-mesh, 4×3×2, the largest force is 0.038 eV/Å.
The gap is 1.90 eV, and the smallest direct one 1.91 eV.
The valence top lies at k = (0.000, 0.333, 0.500) in the calculated cell's axes, and is 79% Cu d, 14% O p and 4% Cu s. Its inverse masses along x, y and z are 0.45, 0.02 and 0.06 per electron mass.
The conduction bottom lies at k = (0.000, 0.000, 0.500) in the calculated cell's axes, and is 27% O p, 22% Cu d, 19% Se p, 8% Cu p and 7% O s. Its inverse masses along x, y and z are 0.54, 0.76 and 0.45 per electron mass.
The relaxation and the bands in r²SCAN+rVV10 took 5086 s on 16 CPU cores (AMD EPYC).
In our DFT code, on that code's own k-mesh, r²SCAN without rVV10 gives a gap of 1.92 eV and the hybrid with 26.4% exact exchange 4.13 eV. That share is 1/ε∞, with ε∞ = 3.79 from r²SCAN's linear response for S11, since this one's own ε∞ wasn't calculated. Adding the shift gives 4.11 eV.
The density of states per eV and atom, smeared by 0.1 eV, against the energy in eV from the valence top. An orbital's share counts only what lies in the atoms' spheres. Energies with no states are left out. Columns: total, O p, Cu d, Se p, Sr d.
-8.0: 0.36 0.18 0.01 0.05 0.00
-7.8: 0.47 0.24 0.02 0.04 0.00
-7.6: 0.51 0.24 0.02 0.06 0.00
-7.4: 0.53 0.25 0.02 0.07 0.00
-7.2: 0.27 0.14 0.01 0.02 0.00
-7.0: 0.41 0.21 0.02 0.03 0.00
-6.8: 0.41 0.21 0.02 0.02 0.00
-6.6: 0.36 0.20 0.01 0.01 0.00
-6.4: 0.33 0.19 0.01 0.00 0.00
-6.2: 0.37 0.21 0.02 0.00 0.00
-6.0: 0.45 0.25 0.02 0.00 0.00
-5.8: 0.54 0.31 0.03 0.00 0.00
-5.6: 0.57 0.33 0.04 0.00 0.00
-5.4: 0.53 0.31 0.03 0.00 0.00
-5.2: 0.66 0.39 0.04 0.00 0.00
-5.0: 0.71 0.44 0.05 0.00 0.01
-4.8: 0.68 0.42 0.04 0.00 0.01
-4.6: 0.70 0.43 0.05 0.00 0.01
-4.4: 0.88 0.55 0.07 0.01 0.01
-4.2: 0.88 0.55 0.07 0.01 0.01
-4.0: 0.81 0.51 0.06 0.01 0.01
-3.8: 0.76 0.49 0.05 0.01 0.01
-3.6: 0.74 0.47 0.06 0.01 0.01
-3.4: 0.56 0.35 0.05 0.01 0.00
-3.2: 0.37 0.22 0.03 0.01 0.00
-3.0: 0.45 0.27 0.04 0.01 0.01
-2.8: 0.35 0.22 0.03 0.00 0.00
-2.6: 0.28 0.09 0.11 0.00 0.00
-2.4: 0.45 0.03 0.35 0.00 0.00
-2.2: 0.78 0.03 0.66 0.00 0.00
-2.0: 0.76 0.04 0.63 0.01 0.00
-1.8: 0.97 0.06 0.80 0.00 0.00
-1.6: 1.06 0.07 0.89 0.01 0.00
-1.4: 1.33 0.10 1.12 0.01 0.00
-1.2: 1.00 0.07 0.85 0.00 0.00
-1.0: 0.80 0.06 0.67 0.00 0.00
-0.8: 0.72 0.06 0.58 0.00 0.00
-0.6: 0.43 0.04 0.32 0.00 0.00
-0.4: 0.28 0.03 0.20 0.00 0.00
-0.2: 0.21 0.02 0.15 0.00 0.00
0.0: 0.13 0.02 0.09 0.00 0.00
0.2: 0.01 0.00 0.01 0.00 0.00
1.8: 0.01 0.00 0.00 0.00 0.00
2.0: 0.13 0.02 0.02 0.02 0.00
2.2: 0.23 0.04 0.03 0.03 0.00
2.4: 0.30 0.05 0.03 0.04 0.00
2.6: 0.25 0.04 0.03 0.03 0.00
2.8: 0.24 0.04 0.02 0.03 0.00
3.0: 0.23 0.04 0.02 0.02 0.01
3.2: 0.27 0.05 0.03 0.02 0.01
3.4: 0.22 0.04 0.02 0.02 0.01
3.6: 0.22 0.04 0.01 0.03 0.01
3.8: 0.32 0.05 0.02 0.03 0.02
4.0: 0.31 0.05 0.02 0.02 0.02
4.2: 0.30 0.04 0.02 0.02 0.02
4.4: 0.26 0.04 0.02 0.02 0.02
4.6: 0.14 0.02 0.01 0.01 0.01
4.8: 0.23 0.03 0.01 0.02 0.02
5.0: 0.27 0.04 0.01 0.02 0.03
5.2: 0.36 0.05 0.01 0.03 0.05
5.4: 0.36 0.05 0.01 0.02 0.07
5.6: 0.39 0.05 0.01 0.02 0.09
5.8: 0.36 0.04 0.01 0.01 0.09
6.0: 0.45 0.05 0.01 0.01 0.13
6.2: 0.45 0.05 0.01 0.01 0.13
6.4: 0.42 0.04 0.01 0.01 0.13
6.6: 0.42 0.04 0.01 0.01 0.13
6.8: 0.46 0.05 0.01 0.01 0.14
7.0: 0.47 0.05 0.01 0.01 0.14
7.2: 0.47 0.05 0.01 0.01 0.14
7.4: 0.48 0.05 0.01 0.01 0.13
7.6: 0.52 0.06 0.01 0.01 0.16
7.8: 0.47 0.05 0.01 0.01 0.14

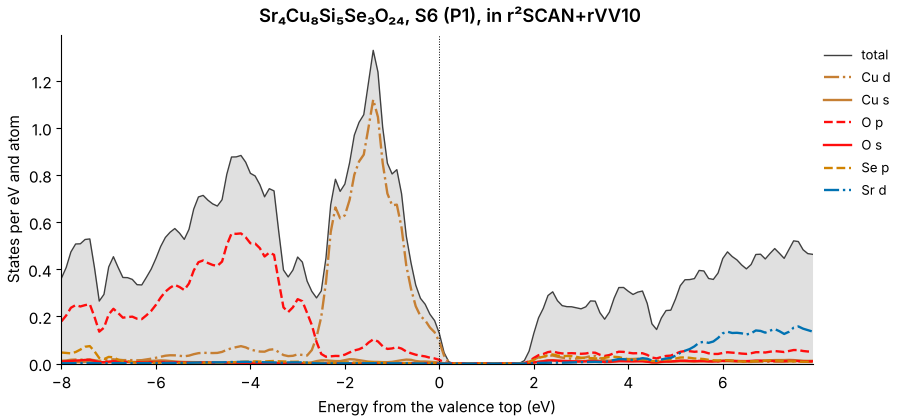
Density of states of S6, smeared by 0.1 eV. The gap on the k-mesh is 1.90 eV. The valence top has most weight on Cu d, and the conduction bottom on O p. No bands along a path were calculated for this cell of 44 atoms.

S7, an ordered state, has 44 atoms in the cell that was calculated.
Its relaxation, from the learned potential's structure, with the volume in Å³/atom, the pressure in GPa, the largest force in eV/Å and the energy in meV/atom above the last step's:
15.096 +0.75 1.102 +4.94
14.796 +0.85 1.087 +3.83
14.442 +1.46 0.850 +2.98
14.547 +0.67 0.361 +0.84
14.636 +0.20 0.161 +0.36
14.635 +0.12 0.107 +0.18
14.591 +0.24 0.125 +0.11
14.598 +0.18 0.068 +0.02
14.590 +0.19 0.038 0.00
Relaxed:
P1; a 7.560, b 8.476, c 10.319, α 102.0, β 93.6, γ 95.1
Sr 0.514 0.038 0.766
Sr 0.010 0.948 0.582
Sr 0.508 0.580 0.933
Sr 0.622 0.143 0.393
Si 0.859 0.846 0.846
Si 0.813 0.043 0.115
Si 0.310 0.791 0.240
Si 0.130 0.107 0.297
Si 0.689 0.760 0.271
Cu 0.208 0.853 0.961
Cu 0.711 0.632 0.603
Cu 0.013 0.571 0.920
Cu 0.056 0.396 0.486
Cu 0.998 0.620 0.335
Cu 0.280 0.428 0.291
Cu 0.384 0.207 0.125
Cu 0.687 0.398 0.175
Se 0.334 0.676 0.600
Se 0.785 0.341 0.687
Se 0.158 0.241 0.884
O 0.627 0.343 0.794
O 0.765 0.986 0.955
O 0.194 0.194 0.723
O 0.815 0.746 0.398
O 0.820 0.682 0.900
O 0.026 0.099 0.151
O 0.771 0.904 0.200
O 0.105 0.609 0.581
O 0.367 0.203 0.947
O 0.752 0.136 0.618
O 0.680 0.407 0.553
O 0.008 0.172 0.415
O 0.183 0.928 0.309
O 0.218 0.619 0.259
O 0.506 0.837 0.328
O 0.697 0.186 0.177
O 0.324 0.217 0.305
O 0.062 0.911 0.833
O 0.384 0.722 0.767
O 0.352 0.799 0.091
O 0.637 0.597 0.161
O 0.200 0.450 0.925
O 0.322 0.867 0.574
O 0.750 0.843 0.704
Sr has 6 to 8 O at 2.43–2.91 Å; Si has 4 O at 1.60–1.70 Å; Cu has 2 O at 1.79–1.93 Å; Se has 3 O at 1.68–1.77 Å; Cu–Cu contacts of 2.48 Å.
By those neighbours, the Sr polyhedra share corners and edges with one another and form sheets; the Si polyhedra share corners with one another and form chains; the Cu polyhedra share corners with one another and form isolated groups; no two Se share an anion. All the bonds between cations and anions together form a three-dimensional network.

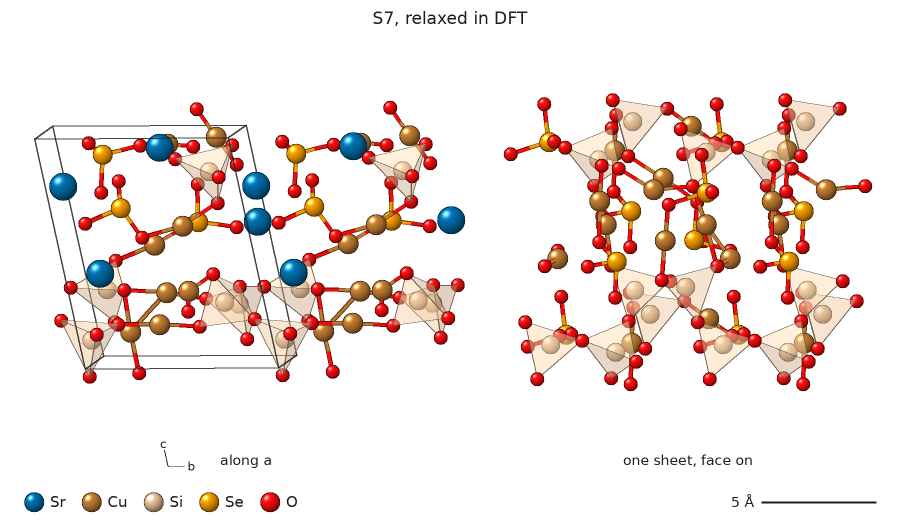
S7, relaxed in DFT, seen along a (left) and as one sheet, face on (right), with its conventional cell outlined. Polyhedra are drawn round Si, and the bonds of Sr are left out.

Volume 14.59 Å³/atom. Energy +9.9 meV/atom above DFT's lowest, where the learned potential had +2.1 above its own lowest of these.
On the final k-mesh, 3×3×3, the largest force is 0.042 eV/Å.
The gap is 1.94 eV, and the smallest direct one 1.98 eV.
The valence top lies at k = (0.333, -0.333, 0.333) in the calculated cell's axes, and is 77% Cu d, 12% O p and 8% Cu s. Its inverse masses along x, y and z are 0.03, 0.15 and 0.07 per electron mass.
The conduction bottom lies at k = (0.000, 0.000, 0.000) in the calculated cell's axes, and is 46% Cu d, 15% O p, 12% O s, 9% Cu s and 7% Cu p. Its inverse masses along x, y and z are 0.73, 1.05 and 0.33 per electron mass.
The relaxation and the bands in r²SCAN+rVV10 took 6885 s on 16 CPU cores (AMD EPYC).
In our DFT code, on that code's own k-mesh, r²SCAN without rVV10 gives a gap of 1.95 eV and the hybrid with 26.4% exact exchange 4.14 eV. That share is 1/ε∞, with ε∞ = 3.79 from r²SCAN's linear response for S11, since this one's own ε∞ wasn't calculated. Adding the shift gives 4.13 eV.
The density of states per eV and atom, smeared by 0.1 eV, against the energy in eV from the valence top. An orbital's share counts only what lies in the atoms' spheres. Energies with no states are left out. Columns: total, O p, Cu d, Se p, Sr d.
-8.0: 0.16 0.09 0.01 0.00 0.00
-7.8: 0.35 0.18 0.02 0.03 0.00
-7.6: 0.53 0.26 0.02 0.07 0.00
-7.4: 0.56 0.27 0.02 0.08 0.00
-7.2: 0.46 0.23 0.01 0.05 0.00
-7.0: 0.54 0.27 0.02 0.05 0.00
-6.8: 0.71 0.34 0.02 0.09 0.00
-6.6: 0.44 0.23 0.02 0.04 0.00
-6.4: 0.39 0.21 0.02 0.01 0.00
-6.2: 0.32 0.18 0.02 0.01 0.00
-6.0: 0.42 0.24 0.02 0.01 0.00
-5.8: 0.49 0.29 0.03 0.01 0.00
-5.6: 0.45 0.27 0.02 0.00 0.00
-5.4: 0.44 0.26 0.03 0.00 0.00
-5.2: 0.58 0.35 0.04 0.00 0.00
-5.0: 0.55 0.33 0.04 0.00 0.00
-4.8: 0.66 0.40 0.04 0.00 0.00
-4.6: 0.72 0.44 0.05 0.00 0.01
-4.4: 0.86 0.53 0.07 0.00 0.01
-4.2: 0.78 0.49 0.06 0.00 0.01
-4.0: 0.72 0.46 0.05 0.00 0.01
-3.8: 0.74 0.48 0.05 0.00 0.01
-3.6: 0.67 0.43 0.05 0.01 0.01
-3.4: 0.63 0.40 0.05 0.01 0.01
-3.2: 0.49 0.31 0.04 0.00 0.01
-3.0: 0.59 0.35 0.06 0.01 0.01
-2.8: 0.51 0.26 0.10 0.01 0.00
-2.6: 0.43 0.21 0.08 0.02 0.00
-2.4: 0.39 0.08 0.23 0.01 0.00
-2.2: 0.35 0.02 0.28 0.00 0.00
-2.0: 0.58 0.02 0.49 0.00 0.00
-1.8: 0.83 0.03 0.71 0.00 0.00
-1.6: 0.80 0.04 0.68 0.00 0.00
-1.4: 1.14 0.06 0.98 0.00 0.00
-1.2: 1.21 0.08 1.03 0.00 0.00
-1.0: 1.14 0.08 0.95 0.01 0.00
-0.8: 0.94 0.09 0.75 0.00 0.00
-0.6: 0.81 0.09 0.62 0.00 0.00
-0.4: 0.51 0.07 0.37 0.00 0.00
-0.2: 0.08 0.01 0.05 0.00 0.00
0.0: 0.17 0.02 0.12 0.00 0.00
0.2: 0.02 0.00 0.01 0.00 0.00
1.8: 0.01 0.00 0.00 0.00 0.00
2.0: 0.07 0.01 0.02 0.00 0.00
2.2: 0.17 0.03 0.04 0.01 0.00
2.4: 0.20 0.04 0.02 0.03 0.00
2.6: 0.08 0.01 0.01 0.01 0.00
2.8: 0.23 0.04 0.03 0.02 0.00
3.0: 0.27 0.05 0.02 0.03 0.01
3.2: 0.21 0.04 0.02 0.02 0.01
3.4: 0.28 0.04 0.02 0.03 0.01
3.6: 0.27 0.04 0.02 0.03 0.01
3.8: 0.32 0.05 0.03 0.03 0.01
4.0: 0.29 0.04 0.02 0.03 0.02
4.2: 0.29 0.04 0.02 0.02 0.02
4.4: 0.25 0.04 0.01 0.02 0.02
4.6: 0.25 0.04 0.01 0.02 0.03
4.8: 0.21 0.03 0.01 0.01 0.02
5.0: 0.34 0.05 0.01 0.02 0.04
5.2: 0.34 0.04 0.01 0.01 0.05
5.4: 0.30 0.04 0.01 0.01 0.05
5.6: 0.41 0.05 0.01 0.01 0.08
5.8: 0.45 0.05 0.01 0.01 0.10
6.0: 0.39 0.04 0.01 0.01 0.09
6.2: 0.46 0.05 0.01 0.02 0.10
6.4: 0.48 0.05 0.01 0.02 0.11
6.6: 0.46 0.05 0.01 0.02 0.11
6.8: 0.44 0.05 0.01 0.01 0.10
7.0: 0.48 0.05 0.01 0.01 0.12
7.2: 0.52 0.06 0.01 0.01 0.13
7.4: 0.48 0.05 0.01 0.01 0.13
7.6: 0.43 0.05 0.01 0.01 0.11
7.8: 0.46 0.05 0.01 0.01 0.12
8.0: 0.45 0.05 0.01 0.01 0.12

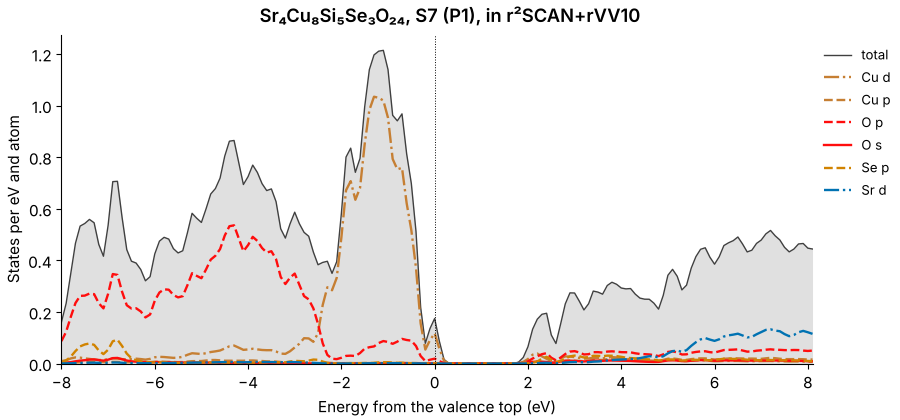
Density of states of S7, smeared by 0.1 eV. The gap on the k-mesh is 1.94 eV. The valence top has most weight on Cu d, and the conduction bottom on Cu d. No bands along a path were calculated for this cell of 44 atoms.

S8, an ordered state, has 44 atoms in the cell that was calculated.
Its relaxation, from the learned potential's structure, with the volume in Å³/atom, the pressure in GPa, the largest force in eV/Å and the energy in meV/atom above the last step's:
14.099 +0.36 1.164 +3.99
13.819 +1.10 1.174 +3.42
13.824 +0.27 0.243 +0.60
13.907 -0.14 0.150 +0.36
13.910 -0.18 0.064 +0.10
13.864 +0.10 0.090 +0.09
13.876 -0.05 0.017 0.00
Relaxed:
P1; a 7.189, b 7.864, c 11.908, α 71.2, β 86.3, γ 73.4
Sr 0.544 0.753 0.789
Sr 0.944 0.293 0.381
Sr 0.965 0.711 0.487
Sr 0.018 0.853 0.005
Si 0.066 0.972 0.698
Si 0.282 0.250 0.602
Si 0.392 0.316 0.831
Si 0.019 0.592 0.821
Si 0.458 0.923 0.021
Cu 0.705 0.105 0.562
Cu 0.897 0.327 0.748
Cu 0.725 0.302 0.951
Cu 0.215 0.259 0.099
Cu 0.668 0.723 0.249
Cu 0.308 0.886 0.271
Cu 0.445 0.048 0.414
Cu 0.789 0.519 0.057
Se 0.271 0.490 0.242
Se 0.521 0.619 0.512
Se 0.737 0.132 0.206
O 0.539 0.437 0.829
O 0.487 0.100 0.906
O 0.461 0.237 0.513
O 0.078 0.368 0.539
O 0.338 0.339 0.697
O 0.272 0.032 0.674
O 0.053 0.601 0.286
O 0.275 0.252 0.303
O 0.899 0.579 0.715
O 0.867 0.666 0.913
O 0.197 0.502 0.104
O 0.183 0.396 0.888
O 0.311 0.722 0.428
O 0.695 0.583 0.408
O 0.380 0.796 0.966
O 0.291 0.005 0.106
O 0.568 0.814 0.529
O 0.671 0.828 0.088
O 0.934 0.070 0.786
O 0.146 0.745 0.768
O 0.874 0.125 0.081
O 0.721 0.361 0.200
O 0.965 0.996 0.574
O 0.908 0.017 0.317
Sr has 5 to 8 O at 2.38–2.80 Å; Si has 4 O at 1.58–1.67 Å; Cu has 2 or 3 O at 1.78–2.21 Å; Se has 3 O at 1.70–1.77 Å.
By those neighbours, the Sr polyhedra share corners, edges and faces with one another and form sheets; the Si polyhedra share corners with one another and form chains; the Cu polyhedra share corners with one another and form isolated groups; no two Se share an anion. All the bonds between cations and anions together form a three-dimensional network.

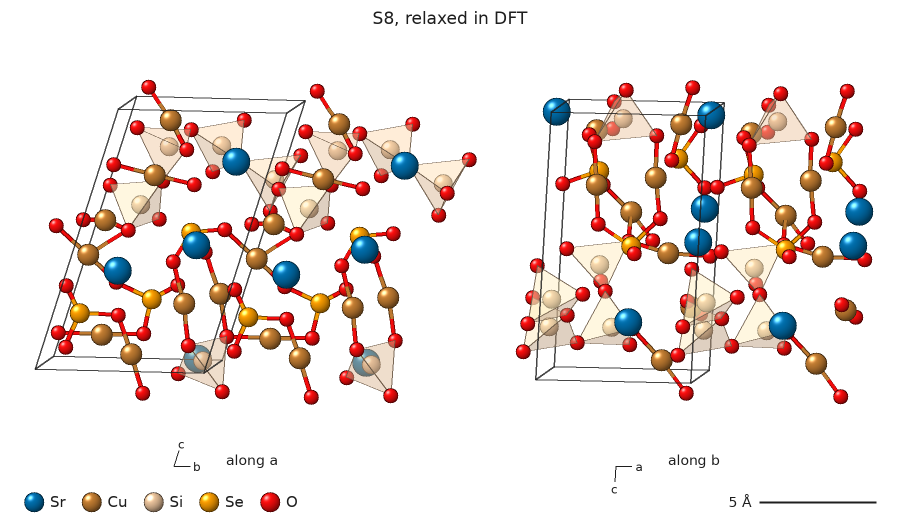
S8, relaxed in DFT, seen along a (left) and along b (right), with its conventional cell outlined. Polyhedra are drawn round Si, and the bonds of Sr are left out.

Volume 13.88 Å³/atom. Energy +2.0 meV/atom above DFT's lowest, where the learned potential had +2.9 above its own lowest of these.
On the final k-mesh, 4×3×2, the largest force is 0.025 eV/Å.
The gap is 2.02 eV, and the smallest direct one 2.04 eV.
The valence top lies at k = (0.000, 0.333, 0.500) in the calculated cell's axes, and is 78% Cu d, 13% O p and 5% Cu s. Its inverse masses along x, y and z are 0.05, 0.08 and 0.07 per electron mass.
The conduction bottom lies at k = (0.000, 0.000, 0.500) in the calculated cell's axes, and is 27% O p, 24% Cu d, 18% Se p, 9% O s and 6% Cu s. Its inverse masses along x, y and z are 0.36, 0.85 and 0.44 per electron mass.
The relaxation and the bands in r²SCAN+rVV10 took 3416 s on 16 CPU cores (AMD EPYC).
In our DFT code, on that code's own k-mesh, r²SCAN without rVV10 gives a gap of 2.04 eV and the hybrid with 26.4% exact exchange 4.32 eV. That share is 1/ε∞, with ε∞ = 3.79 from r²SCAN's linear response for S11, since this one's own ε∞ wasn't calculated. Adding the shift gives 4.31 eV.
The density of states per eV and atom, smeared by 0.1 eV, against the energy in eV from the valence top. An orbital's share counts only what lies in the atoms' spheres. Energies with no states are left out. Columns: total, O p, Cu d, Se p, Sr d.
-8.0: 0.45 0.23 0.01 0.06 0.00
-7.8: 0.37 0.17 0.01 0.05 0.00
-7.6: 0.50 0.25 0.02 0.05 0.00
-7.4: 0.54 0.26 0.02 0.06 0.00
-7.2: 0.38 0.19 0.01 0.04 0.00
-7.0: 0.32 0.17 0.01 0.02 0.00
-6.8: 0.47 0.24 0.02 0.03 0.00
-6.6: 0.43 0.24 0.02 0.01 0.00
-6.4: 0.28 0.15 0.01 0.00 0.00
-6.2: 0.38 0.21 0.02 0.00 0.00
-6.0: 0.39 0.22 0.02 0.00 0.00
-5.8: 0.51 0.30 0.03 0.00 0.00
-5.6: 0.59 0.35 0.03 0.00 0.00
-5.4: 0.62 0.37 0.03 0.00 0.00
-5.2: 0.65 0.40 0.04 0.00 0.00
-5.0: 0.60 0.37 0.04 0.00 0.00
-4.8: 0.68 0.42 0.05 0.00 0.01
-4.6: 0.78 0.49 0.06 0.00 0.01
-4.4: 0.93 0.58 0.07 0.01 0.01
-4.2: 0.96 0.60 0.07 0.01 0.01
-4.0: 0.87 0.55 0.06 0.01 0.01
-3.8: 0.71 0.46 0.05 0.01 0.01
-3.6: 0.58 0.37 0.04 0.01 0.00
-3.4: 0.48 0.29 0.04 0.01 0.00
-3.2: 0.43 0.26 0.04 0.01 0.01
-3.0: 0.43 0.26 0.04 0.01 0.00
-2.8: 0.11 0.07 0.01 0.00 0.00
-2.6: 0.22 0.10 0.06 0.00 0.00
-2.4: 0.59 0.06 0.44 0.00 0.00
-2.2: 0.71 0.04 0.57 0.00 0.00
-2.0: 0.66 0.04 0.53 0.00 0.00
-1.8: 1.04 0.06 0.86 0.01 0.00
-1.6: 1.11 0.08 0.93 0.01 0.00
-1.4: 1.26 0.09 1.06 0.00 0.00
-1.2: 0.97 0.07 0.82 0.00 0.00
-1.0: 0.87 0.07 0.74 0.00 0.00
-0.8: 0.55 0.04 0.46 0.00 0.00
-0.6: 0.51 0.05 0.40 0.00 0.00
-0.4: 0.44 0.05 0.33 0.00 0.00
-0.2: 0.19 0.02 0.14 0.00 0.00
0.0: 0.18 0.02 0.13 0.00 0.00
0.2: 0.02 0.00 0.01 0.00 0.00
2.0: 0.09 0.02 0.01 0.01 0.00
2.2: 0.32 0.06 0.03 0.05 0.00
2.4: 0.28 0.05 0.03 0.04 0.00
2.6: 0.26 0.05 0.02 0.04 0.00
2.8: 0.30 0.06 0.03 0.04 0.01
3.0: 0.24 0.04 0.03 0.02 0.01
3.2: 0.27 0.05 0.03 0.02 0.01
3.4: 0.16 0.03 0.01 0.02 0.01
3.6: 0.24 0.04 0.01 0.03 0.02
3.8: 0.20 0.03 0.01 0.01 0.01
4.0: 0.30 0.04 0.02 0.02 0.02
4.2: 0.27 0.04 0.02 0.01 0.02
4.4: 0.28 0.04 0.02 0.01 0.02
4.6: 0.21 0.03 0.01 0.01 0.02
4.8: 0.30 0.04 0.01 0.02 0.03
5.0: 0.29 0.04 0.01 0.02 0.04
5.2: 0.31 0.04 0.01 0.02 0.05
5.4: 0.35 0.05 0.01 0.02 0.06
5.6: 0.37 0.04 0.01 0.01 0.09
5.8: 0.45 0.05 0.01 0.02 0.12
6.0: 0.46 0.05 0.01 0.02 0.12
6.2: 0.44 0.05 0.01 0.02 0.12
6.4: 0.39 0.04 0.01 0.01 0.12
6.6: 0.38 0.04 0.01 0.01 0.11
6.8: 0.45 0.05 0.01 0.01 0.12
7.0: 0.50 0.06 0.01 0.01 0.14
7.2: 0.54 0.06 0.01 0.01 0.15
7.4: 0.46 0.05 0.01 0.01 0.13
7.6: 0.56 0.06 0.01 0.01 0.16
7.8: 0.51 0.06 0.01 0.01 0.14

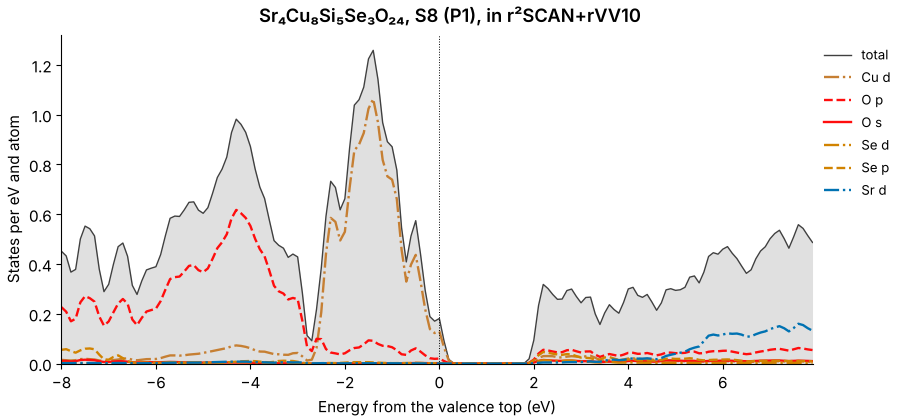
Density of states of S8, smeared by 0.1 eV. The gap on the k-mesh is 2.02 eV. The valence top has most weight on Cu d, and the conduction bottom on O p. No bands along a path were calculated for this cell of 44 atoms.

S9, an ordered state of polymorph S6, has 44 atoms in the cell that was calculated.
Its relaxation, from the learned potential's structure, with the volume in Å³/atom, the pressure in GPa, the largest force in eV/Å and the energy in meV/atom above the last step's:
14.825 +0.35 1.164 +8.88
14.530 +0.91 1.141 +7.83
14.433 +0.59 0.655 +4.89
14.448 +0.03 0.200 +4.35
14.463 -0.34 0.280 +3.86
14.399 -0.28 0.257 +3.54
14.311 +0.03 0.148 +3.22
14.237 -0.12 0.280 +2.48
14.154 -0.36 0.484 +1.91
14.126 -0.34 0.694 +2.33
14.125 -0.35 0.451 +1.05
14.073 -0.39 0.482 +0.78
14.019 +0.02 0.578 +0.79
13.999 +0.06 0.418 +0.41
14.047 +0.08 0.268 +0.43
14.008 -0.72 0.583 +0.88
14.043 +0.04 0.515 +0.78
13.978 -0.16 0.561 +0.52
13.987 -0.15 0.474 +0.31
14.042 -0.04 0.124 +0.15
14.016 -0.21 0.259 +0.13
13.993 -0.05 0.117 +0.02
14.004 0.00 0.057 +0.03
14.030 -0.21 0.066 +0.03
13.999 -0.03 0.031 0.00
Relaxed:
P1; a 7.323, b 7.862, c 11.730, α 72.6, β 89.1, γ 73.4
Sr 0.569 0.737 0.780
Sr 0.920 0.269 0.388
Sr 0.955 0.694 0.492
Sr 0.012 0.840 0.026
Si 0.079 0.969 0.714
Si 0.283 0.239 0.598
Si 0.398 0.314 0.823
Si 0.031 0.594 0.817
Si 0.471 0.928 0.017
Cu 0.702 0.092 0.575
Cu 0.786 0.263 0.811
Cu 0.548 0.544 0.095
Cu 0.229 0.259 0.090
Cu 0.669 0.711 0.243
Cu 0.310 0.875 0.258
Cu 0.417 0.033 0.411
Cu 0.868 0.399 0.013
Se 0.245 0.463 0.265
Se 0.509 0.607 0.503
Se 0.707 0.123 0.202
O 0.553 0.423 0.827
O 0.476 0.093 0.893
O 0.460 0.203 0.515
O 0.087 0.360 0.524
O 0.337 0.347 0.685
O 0.276 0.029 0.681
O 0.014 0.586 0.272
O 0.234 0.232 0.301
O 0.200 0.396 0.880
O 0.900 0.609 0.706
O 0.235 0.491 0.113
O 0.894 0.634 0.924
O 0.299 0.713 0.414
O 0.679 0.567 0.403
O 0.432 0.763 0.973
O 0.289 0.003 0.092
O 0.553 0.801 0.525
O 0.677 0.866 0.091
O 0.976 0.055 0.815
O 0.161 0.742 0.780
O 0.860 0.154 0.088
O 0.662 0.339 0.226
O 0.959 0.003 0.590
O 0.865 0.997 0.322
Sr has 5 to 7 O at 2.40–2.98 Å (uncounted ones from 2.88); Si has 4 O at 1.58–1.67 Å; Cu has 2 or 3 O at 1.79–2.15 Å; Se has 3 O at 1.70–1.77 Å.
By those neighbours, the Sr polyhedra share corners and edges with one another and form sheets; the Si polyhedra share corners with one another and form chains; the Cu polyhedra share corners with one another and form isolated groups; no two Se share an anion. All the bonds between cations and anions together form a three-dimensional network.

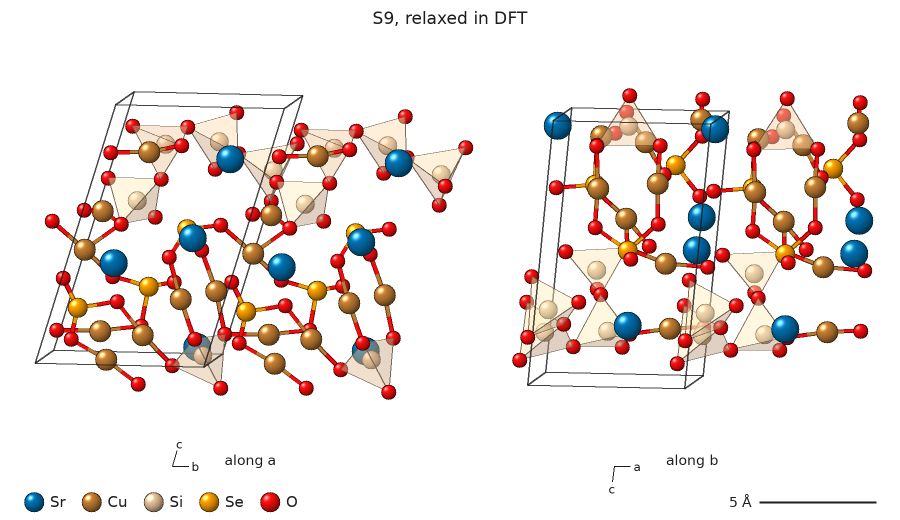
S9, relaxed in DFT, seen along a (left) and along b (right), with its conventional cell outlined. Polyhedra are drawn round Si, and the bonds of Sr are left out.

Volume 14.00 Å³/atom. Energy +0.5 meV/atom above DFT's lowest, where the learned potential had +2.9 above its own lowest of these.
On the final k-mesh, 4×3×2, the largest force is 0.032 eV/Å.
The gap is 1.91 eV, and the smallest direct one 1.92 eV.
The valence top lies at k = (0.000, 0.333, 0.000) in the calculated cell's axes, and is 79% Cu d, 14% O p and 4% Cu s. Its inverse masses along x, y and z are 0.46, 0.03 and 0.03 per electron mass.
The conduction bottom lies at k = (0.000, 0.000, 0.500) in the calculated cell's axes, and is 27% O p, 22% Cu d, 19% Se p, 7% Cu p and 7% O s. Its inverse masses along x, y and z are 0.54, 0.76 and 0.45 per electron mass.
The relaxation and the bands in r²SCAN+rVV10 took 9319 s on 16 CPU cores (AMD EPYC).
In our DFT code, on that code's own k-mesh, r²SCAN without rVV10 gives a gap of 1.93 eV and the hybrid with 26.4% exact exchange 4.14 eV. That share is 1/ε∞, with ε∞ = 3.79 from r²SCAN's linear response for S11, since this one's own ε∞ wasn't calculated. Adding the shift gives 4.12 eV.
The density of states per eV and atom, smeared by 0.1 eV, against the energy in eV from the valence top. An orbital's share counts only what lies in the atoms' spheres. Energies with no states are left out. Columns: total, O p, Cu d, Se p, Sr d.
-8.0: 0.36 0.18 0.01 0.05 0.00
-7.8: 0.46 0.23 0.02 0.04 0.00
-7.6: 0.51 0.24 0.02 0.06 0.00
-7.4: 0.54 0.26 0.02 0.08 0.00
-7.2: 0.28 0.14 0.01 0.03 0.00
-7.0: 0.39 0.20 0.02 0.03 0.00
-6.8: 0.41 0.22 0.02 0.02 0.00
-6.6: 0.37 0.20 0.01 0.01 0.00
-6.4: 0.34 0.19 0.01 0.00 0.00
-6.2: 0.36 0.20 0.02 0.00 0.00
-6.0: 0.43 0.24 0.02 0.00 0.00
-5.8: 0.53 0.30 0.03 0.00 0.00
-5.6: 0.57 0.33 0.04 0.00 0.00
-5.4: 0.53 0.31 0.03 0.00 0.00
-5.2: 0.65 0.39 0.04 0.00 0.00
-5.0: 0.72 0.44 0.05 0.00 0.01
-4.8: 0.68 0.42 0.04 0.00 0.01
-4.6: 0.68 0.43 0.05 0.00 0.01
-4.4: 0.87 0.55 0.06 0.01 0.01
-4.2: 0.89 0.56 0.07 0.01 0.01
-4.0: 0.82 0.52 0.06 0.01 0.01
-3.8: 0.77 0.50 0.05 0.01 0.01
-3.6: 0.73 0.46 0.06 0.01 0.01
-3.4: 0.58 0.37 0.05 0.01 0.00
-3.2: 0.37 0.22 0.03 0.01 0.00
-3.0: 0.45 0.27 0.04 0.01 0.01
-2.8: 0.37 0.23 0.03 0.00 0.00
-2.6: 0.26 0.09 0.10 0.00 0.00
-2.4: 0.41 0.03 0.31 0.00 0.00
-2.2: 0.79 0.03 0.66 0.00 0.00
-2.0: 0.76 0.04 0.63 0.01 0.00
-1.8: 0.96 0.05 0.79 0.00 0.00
-1.6: 1.05 0.07 0.88 0.01 0.00
-1.4: 1.35 0.10 1.14 0.01 0.00
-1.2: 1.04 0.08 0.88 0.00 0.00
-1.0: 0.82 0.07 0.68 0.00 0.00
-0.8: 0.74 0.07 0.59 0.00 0.00
-0.6: 0.41 0.04 0.31 0.00 0.00
-0.4: 0.29 0.03 0.21 0.00 0.00
-0.2: 0.22 0.03 0.16 0.00 0.00
0.0: 0.13 0.02 0.09 0.00 0.00
0.2: 0.01 0.00 0.01 0.00 0.00
1.8: 0.01 0.00 0.00 0.00 0.00
2.0: 0.12 0.02 0.02 0.02 0.00
2.2: 0.23 0.04 0.03 0.03 0.00
2.4: 0.31 0.05 0.03 0.04 0.00
2.6: 0.25 0.04 0.03 0.03 0.00
2.8: 0.24 0.04 0.02 0.03 0.00
3.0: 0.23 0.04 0.02 0.02 0.01
3.2: 0.27 0.05 0.03 0.02 0.01
3.4: 0.22 0.04 0.02 0.02 0.01
3.6: 0.22 0.04 0.01 0.03 0.01
3.8: 0.33 0.05 0.02 0.03 0.02
4.0: 0.30 0.05 0.02 0.02 0.02
4.2: 0.30 0.04 0.02 0.02 0.02
4.4: 0.26 0.04 0.02 0.02 0.02
4.6: 0.14 0.02 0.01 0.01 0.01
4.8: 0.23 0.03 0.01 0.02 0.02
5.0: 0.29 0.04 0.01 0.02 0.03
5.2: 0.34 0.05 0.01 0.03 0.05
5.4: 0.37 0.05 0.01 0.02 0.07
5.6: 0.39 0.05 0.01 0.02 0.09
5.8: 0.35 0.04 0.01 0.01 0.09
6.0: 0.46 0.05 0.01 0.01 0.13
6.2: 0.46 0.05 0.01 0.01 0.13
6.4: 0.42 0.04 0.01 0.01 0.13
6.6: 0.42 0.04 0.01 0.01 0.13
6.8: 0.48 0.05 0.01 0.01 0.14
7.0: 0.46 0.05 0.01 0.01 0.14
7.2: 0.45 0.05 0.01 0.01 0.13
7.4: 0.49 0.05 0.01 0.01 0.14
7.6: 0.52 0.06 0.01 0.01 0.16
7.8: 0.46 0.05 0.01 0.01 0.14

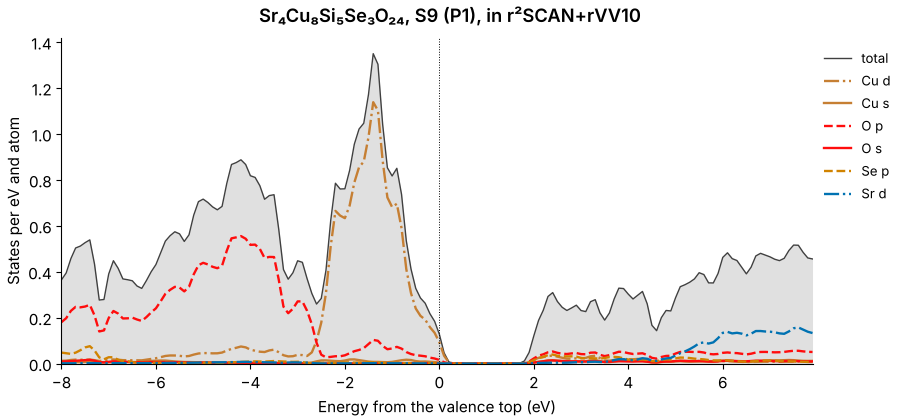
Density of states of S9, smeared by 0.1 eV. The gap on the k-mesh is 1.91 eV. The valence top has most weight on Cu d, and the conduction bottom on O p. No bands along a path were calculated for this cell of 44 atoms.
